# The electronic structure of Na2Li3In2Cu3Ag2Sn4S2O12, state by state

The nominal charges in Na2Li3In2Cu3Ag2Sn4S2O12 are Na +1, Li +1, In +1, Cu +1, Ag +1, Sn +4, S -2 and O -2. A search with a learned interatomic potential found its low states, of which a few were chosen to stand for the rest. The states were relaxed in DFT (VASP 6.6.1, r²SCAN+rVV10, PAW, a cutoff of 600 eV, no spin-orbit coupling and no U), keeping their symmetry. They were picked by the potential's energies, as the lowest states of the close polymorphs and of some unlike ones, with samples of the orderings, so some low states are left out. The relaxations used a coarser k-mesh than the final energies and bands. A structure is given by its space group, its conventional cell in Å and degrees, and one atom of each site, with its Wyckoff position and fractional coordinates. Wave vectors and meshes refer to the primitive cell that was calculated, which isn't always the one printed. An atom's neighbours are those within 1.2 times the distance of its nearest, with each distance scaled by the two atoms' covalent radii, and any within the sum of those radii.

F1-1, one ordering of polymorph F1, has 30 atoms in the cell that was calculated.
Its relaxation, from the learned potential's structure, with the volume in Å³/atom, the pressure in GPa, the largest force in eV/Å and the energy in meV/atom above the last step's:
14.027 +1.25 0.346 +1.74
14.309 -0.16 0.343 +2.45
14.092 +0.04 0.036 0.00
Relaxed:
P1; a 5.366, b 8.980, c 9.381, α 110.6, β 90.2, γ 91.8
Na 0.355 0.563 0.863
Na 0.817 0.887 0.128
Li 0.851 0.073 0.533
Li 0.848 0.401 0.674
Li 0.319 0.053 0.043
In 0.463 0.814 0.468
In 0.345 0.449 0.158
Cu 0.697 0.608 0.556
Cu 0.510 0.839 0.754
Cu 0.025 0.851 0.684
Ag 0.210 0.589 0.566
Ag 0.933 0.722 0.370
Sn 0.338 0.201 0.750
Sn 0.832 0.215 0.925
Sn 0.839 0.242 0.267
Sn 0.343 0.215 0.421
S 0.286 0.728 0.188
S 0.828 0.705 0.811
O 0.002 0.080 0.722
O 0.482 0.072 0.537
O 0.501 0.072 0.869
O 0.165 0.351 0.946
O 0.205 0.344 0.633
O 0.653 0.340 0.815
O 0.519 0.101 0.224
O 0.979 0.106 0.059
O 0.008 0.096 0.361
O 0.177 0.374 0.324
O 0.707 0.372 0.138
O 0.669 0.367 0.470
Na has 6 S/O at 2.42–3.28 Å; Li has 3 or 4 S/O at 1.89–2.58 Å; In has 2 or 4 S/O at 2.07–2.62 Å; Cu has 2 S/O at 1.96–2.34 Å; Ag has 1 or 3 S/O at 2.41–3.01 Å; Sn has 6 O at 2.02–2.16 Å; Cu–Cu contacts of 2.49 Å; Cu–Ag contacts of 2.46–2.63 Å.
By those neighbours, the Na polyhedra share corners and edges with one another and form chains; no two Li share an anion; the In polyhedra share corners with one another and form isolated groups; the Cu polyhedra share corners with one another and form isolated groups; no two Ag share an anion; the Sn polyhedra share edges with one another and form sheets. All the bonds between cations and anions together form a three-dimensional network.

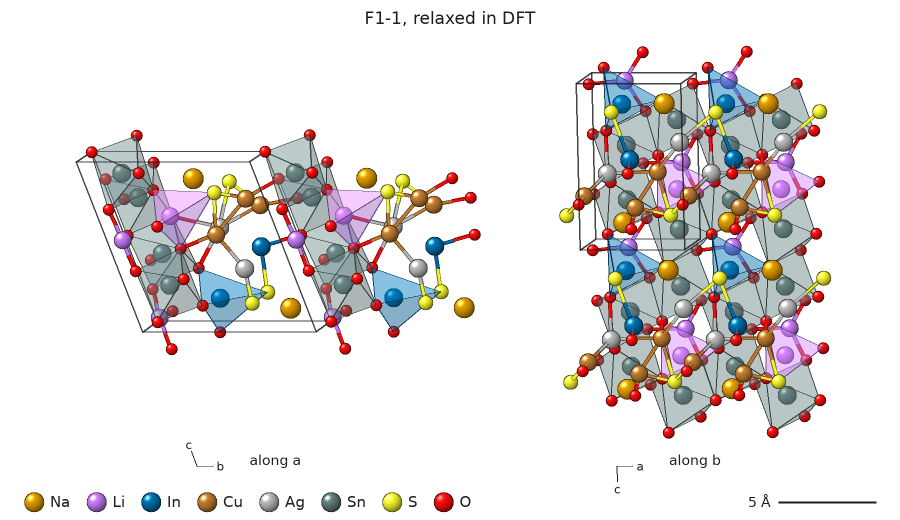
F1-1, relaxed in DFT, seen along a (left) and along b (right), with its conventional cell outlined. Polyhedra are drawn round Li, In and Sn where four to nine neighbours enclose it, and the bonds of Na are left out.

Volume 14.09 Å³/atom. Energy 0.0 meV/atom above DFT's lowest, where the learned potential had +0.5 above its own lowest of these.
On the final k-mesh, 5×3×3, the largest force is 0.069 eV/Å.
The gap is 0.71 eV, and the smallest direct one 0.76 eV.
The valence top lies at Γ, and is 41% Cu d, 11% In p, 11% Cu p, 10% O p and 6% Ag s. Its inverse masses along x, y and z are 1.10, 0.23 and 0.59 per electron mass.
The conduction bottom lies at Z, and is 19% O p, 17% O s, 16% In s, 12% Sn s and 10% Cu d. Its inverse masses along x, y and z are 1.64, 0.90 and 1.30 per electron mass.
The relaxation and the bands in r²SCAN+rVV10 took 4550 s on 16 CPU cores (AMD EPYC).
In our DFT code, on that code's own k-mesh, r²SCAN without rVV10 gives a gap of 0.71 eV and the hybrid with 15.8% exact exchange 1.50 eV. That share is 1/ε∞, with ε∞ = 6.34 from r²SCAN's linear response for this state. Adding the shift gives 1.50 eV.
The bands nearest the valence top, in eV from it:
Γ: -1.64 -1.38 -1.25 -1.12 -1.09 -0.94 -0.56 0.00 0.92 1.56 1.82 2.21 3.06 3.35 3.87 3.97
X: -1.68 -1.58 -1.49 -1.25 -1.02 -0.65 -0.51 -0.28 1.82 2.25 2.50 2.68 3.14 3.42 3.52 3.60
Y: -1.63 -1.37 -1.24 -1.15 -1.06 -0.80 -0.52 -0.16 1.25 1.59 1.88 2.26 2.58 3.20 3.58 3.98
Z: -1.66 -1.37 -1.25 -1.09 -1.08 -0.95 -0.54 -0.05 0.71 1.52 2.00 2.49 3.10 3.35 3.73 4.02
R_2: -1.69 -1.58 -1.49 -1.20 -1.00 -0.89 -0.61 -0.45 2.02 2.10 2.37 2.80 3.15 3.60 3.80 3.98
T_2: -1.66 -1.37 -1.27 -1.10 -1.05 -0.85 -0.50 -0.12 1.09 1.58 1.81 1.98 2.72 3.44 3.83 4.10
U_2: -1.69 -1.57 -1.49 -1.22 -0.99 -0.65 -0.57 -0.28 1.77 1.88 2.29 2.91 3.12 3.44 3.81 4.01
V_2: -1.69 -1.58 -1.51 -1.25 -1.03 -0.85 -0.53 -0.47 1.99 2.30 2.62 2.88 3.09 3.45 3.73 4.00
0.2 of the way from Γ to X: -1.63 -1.40 -1.30 -1.16 -1.06 -0.91 -0.59 -0.05 1.05 1.67 1.84 2.36 3.06 3.36 3.81 3.94
0.4 of the way from Γ to X: -1.62 -1.50 -1.32 -1.22 -1.04 -0.85 -0.60 -0.13 1.36 1.87 1.95 2.66 3.02 3.37 3.74 3.86
0.6 of the way from Γ to X: -1.64 -1.57 -1.38 -1.26 -1.04 -0.76 -0.57 -0.20 1.68 2.00 2.16 2.80 3.02 3.42 3.68 3.81
0.8 of the way from Γ to X: -1.67 -1.57 -1.46 -1.25 -1.03 -0.68 -0.53 -0.26 1.82 2.11 2.46 2.67 3.12 3.44 3.57 3.66
0.2 of the way from Y to Γ: -1.63 -1.37 -1.24 -1.14 -1.06 -0.82 -0.52 -0.14 1.21 1.59 1.87 2.28 2.59 3.24 3.61 3.99
0.4 of the way from Y to Γ: -1.64 -1.38 -1.24 -1.14 -1.06 -0.86 -0.53 -0.09 1.12 1.59 1.85 2.25 2.69 3.32 3.69 4.01
0.6 of the way from Y to Γ: -1.64 -1.38 -1.25 -1.13 -1.08 -0.91 -0.55 -0.04 1.03 1.57 1.85 2.20 2.86 3.35 3.78 4.01
0.8 of the way from Y to Γ: -1.64 -1.38 -1.25 -1.12 -1.09 -0.93 -0.55 -0.01 0.95 1.57 1.83 2.20 3.00 3.36 3.85 3.99
0.2 of the way from Γ to Z: -1.64 -1.38 -1.25 -1.13 -1.09 -0.94 -0.56 -0.01 0.89 1.55 1.87 2.21 3.04 3.39 3.80 3.97
0.4 of the way from Γ to Z: -1.64 -1.37 -1.25 -1.12 -1.09 -0.94 -0.55 -0.02 0.83 1.53 1.97 2.26 3.01 3.48 3.69 3.95
0.6 of the way from Γ to Z: -1.65 -1.37 -1.25 -1.12 -1.08 -0.94 -0.54 -0.04 0.76 1.52 2.00 2.36 3.01 3.52 3.65 3.95
0.8 of the way from Γ to Z: -1.65 -1.37 -1.25 -1.10 -1.08 -0.95 -0.54 -0.05 0.72 1.52 2.00 2.46 3.05 3.42 3.71 3.98
0.2 of the way from R_2 to Γ: -1.66 -1.58 -1.45 -1.21 -1.01 -0.84 -0.61 -0.40 1.82 1.98 2.49 2.73 3.10 3.60 3.84 3.94
0.4 of the way from R_2 to Γ: -1.63 -1.56 -1.37 -1.23 -1.01 -0.76 -0.63 -0.27 1.52 1.79 2.27 2.84 3.02 3.57 3.80 3.94
0.6 of the way from R_2 to Γ: -1.62 -1.48 -1.32 -1.23 -1.00 -0.78 -0.62 -0.14 1.28 1.71 1.96 2.61 3.09 3.46 3.70 3.90
0.8 of the way from R_2 to Γ: -1.63 -1.40 -1.29 -1.15 -1.05 -0.88 -0.59 -0.04 1.04 1.63 1.83 2.34 3.06 3.37 3.77 3.94
0.2 of the way from Γ to T_2: -1.64 -1.38 -1.25 -1.12 -1.08 -0.94 -0.55 -0.01 0.95 1.56 1.80 2.19 3.05 3.37 3.83 4.00
0.4 of the way from Γ to T_2: -1.65 -1.38 -1.26 -1.12 -1.07 -0.92 -0.54 -0.04 1.01 1.56 1.76 2.13 2.98 3.41 3.76 4.07
0.6 of the way from Γ to T_2: -1.65 -1.38 -1.26 -1.11 -1.05 -0.89 -0.52 -0.07 1.07 1.57 1.75 2.07 2.87 3.45 3.74 4.12
0.8 of the way from Γ to T_2: -1.66 -1.37 -1.27 -1.10 -1.05 -0.86 -0.51 -0.10 1.09 1.57 1.78 2.01 2.76 3.45 3.79 4.12
0.2 of the way from U_2 to Γ: -1.66 -1.57 -1.46 -1.23 -1.00 -0.68 -0.59 -0.26 1.69 1.84 2.52 2.86 3.05 3.44 3.71 3.97
0.4 of the way from U_2 to Γ: -1.64 -1.54 -1.38 -1.24 -1.00 -0.76 -0.61 -0.20 1.46 1.90 2.57 2.83 2.98 3.44 3.60 3.81
0.6 of the way from U_2 to Γ: -1.62 -1.48 -1.32 -1.23 -1.01 -0.85 -0.61 -0.13 1.23 1.84 2.20 2.63 3.09 3.44 3.63 3.74
0.8 of the way from U_2 to Γ: -1.63 -1.40 -1.29 -1.16 -1.06 -0.91 -0.58 -0.05 1.02 1.65 1.93 2.34 3.06 3.41 3.75 3.87
0.2 of the way from Γ to V_2: -1.63 -1.40 -1.30 -1.16 -1.05 -0.93 -0.58 -0.06 1.10 1.67 1.88 2.33 3.02 3.38 3.83 3.89
0.4 of the way from Γ to V_2: -1.62 -1.49 -1.32 -1.23 -1.02 -0.91 -0.60 -0.08 1.38 1.82 2.06 2.58 3.06 3.40 3.77 3.84
0.6 of the way from Γ to V_2: -1.64 -1.56 -1.37 -1.26 -1.03 -0.88 -0.58 -0.18 1.62 1.99 2.41 2.68 3.10 3.38 3.73 3.94
0.8 of the way from Γ to V_2: -1.68 -1.58 -1.46 -1.26 -1.03 -0.86 -0.54 -0.38 1.87 2.19 2.67 2.79 3.02 3.39 3.73 4.15
The density of states per eV and atom, smeared by 0.1 eV, against the energy in eV from the valence top. An orbital's share counts only what lies in the atoms' spheres. Energies with no states are left out. Columns: total, O p, Cu d, Ag d, Sn s, Sn p.
-8.0: 0.35 0.13 0.00 0.00 0.06 0.00
-7.8: 0.18 0.07 0.00 0.00 0.03 0.00
-7.6: 0.02 0.01 0.00 0.00 0.00 0.00
-7.4: 0.14 0.04 0.00 0.00 0.00 0.01
-7.2: 0.17 0.05 0.00 0.01 0.01 0.01
-7.0: 0.18 0.05 0.00 0.01 0.01 0.01
-6.8: 0.18 0.07 0.00 0.00 0.01 0.02
-6.6: 0.33 0.15 0.01 0.01 0.00 0.04
-6.4: 0.43 0.20 0.01 0.01 0.00 0.05
-6.2: 0.41 0.19 0.01 0.01 0.00 0.05
-6.0: 0.44 0.20 0.01 0.02 0.00 0.04
-5.8: 0.51 0.22 0.01 0.04 0.00 0.04
-5.6: 0.47 0.19 0.01 0.05 0.00 0.03
-5.4: 0.53 0.18 0.01 0.09 0.00 0.03
-5.2: 0.65 0.18 0.02 0.18 0.00 0.03
-5.0: 0.78 0.18 0.03 0.27 0.00 0.02
-4.8: 0.86 0.21 0.04 0.29 0.00 0.02
-4.6: 0.82 0.24 0.04 0.25 0.00 0.02
-4.4: 0.93 0.29 0.06 0.26 0.00 0.02
-4.2: 1.11 0.34 0.07 0.34 0.00 0.02
-4.0: 0.98 0.37 0.06 0.22 0.00 0.02
-3.8: 0.89 0.39 0.06 0.13 0.00 0.01
-3.6: 0.88 0.41 0.07 0.09 0.00 0.01
-3.4: 0.90 0.45 0.07 0.07 0.00 0.01
-3.2: 0.88 0.45 0.07 0.06 0.00 0.01
-3.0: 1.03 0.51 0.10 0.06 0.00 0.01
-2.8: 1.01 0.50 0.12 0.06 0.00 0.00
-2.6: 0.81 0.36 0.16 0.05 0.00 0.00
-2.4: 0.67 0.15 0.34 0.04 0.00 0.00
-2.2: 0.68 0.06 0.46 0.05 0.00 0.00
-2.0: 0.61 0.05 0.43 0.04 0.00 0.00
-1.8: 0.64 0.04 0.51 0.03 0.00 0.00
-1.6: 0.61 0.04 0.49 0.02 0.00 0.00
-1.4: 0.40 0.02 0.32 0.01 0.00 0.00
-1.2: 0.42 0.03 0.31 0.01 0.00 0.00
-1.0: 0.37 0.03 0.24 0.02 0.00 0.00
-0.8: 0.27 0.01 0.13 0.01 0.00 0.00
-0.6: 0.30 0.02 0.17 0.01 0.00 0.00
-0.4: 0.14 0.01 0.06 0.00 0.00 0.00
-0.2: 0.15 0.01 0.04 0.01 0.00 0.00
0.0: 0.10 0.00 0.03 0.00 0.00 0.00
0.8: 0.02 0.00 0.00 0.00 0.00 0.00
1.0: 0.05 0.01 0.00 0.00 0.00 0.00
1.2: 0.10 0.01 0.01 0.00 0.00 0.00
1.4: 0.07 0.01 0.01 0.00 0.00 0.00
1.6: 0.13 0.01 0.01 0.00 0.00 0.00
1.8: 0.22 0.02 0.02 0.01 0.00 0.00
2.0: 0.17 0.02 0.01 0.00 0.00 0.00
2.2: 0.11 0.01 0.01 0.00 0.00 0.00
2.4: 0.14 0.02 0.01 0.00 0.00 0.00
2.6: 0.19 0.02 0.01 0.00 0.01 0.00
2.8: 0.16 0.02 0.01 0.00 0.00 0.00
3.0: 0.18 0.02 0.01 0.00 0.01 0.00
3.2: 0.16 0.02 0.01 0.00 0.01 0.00
3.4: 0.20 0.03 0.01 0.00 0.02 0.00
3.6: 0.28 0.05 0.01 0.00 0.03 0.00
3.8: 0.27 0.06 0.01 0.00 0.04 0.00
4.0: 0.26 0.05 0.01 0.00 0.03 0.00
4.2: 0.28 0.06 0.01 0.00 0.04 0.00
4.4: 0.25 0.05 0.01 0.00 0.03 0.00
4.6: 0.26 0.04 0.01 0.00 0.03 0.01
4.8: 0.23 0.04 0.00 0.00 0.03 0.01
5.0: 0.29 0.04 0.01 0.00 0.02 0.01
5.2: 0.26 0.03 0.01 0.00 0.01 0.01
5.4: 0.24 0.03 0.00 0.00 0.01 0.01
5.6: 0.26 0.03 0.00 0.00 0.01 0.01
5.8: 0.28 0.03 0.01 0.00 0.01 0.01
6.0: 0.29 0.03 0.01 0.00 0.01 0.02
6.2: 0.34 0.03 0.01 0.00 0.01 0.02
6.4: 0.31 0.03 0.01 0.00 0.00 0.03
6.6: 0.38 0.03 0.01 0.00 0.01 0.03
6.8: 0.35 0.03 0.01 0.00 0.00 0.03
7.0: 0.33 0.03 0.01 0.00 0.00 0.03
7.2: 0.36 0.04 0.01 0.00 0.00 0.04
7.4: 0.39 0.04 0.01 0.00 0.00 0.04
7.6: 0.34 0.03 0.01 0.00 0.00 0.04
7.8: 0.41 0.04 0.01 0.00 0.00 0.04
8.0: 0.39 0.04 0.01 0.00 0.00 0.05
8.2: 0.35 0.04 0.01 0.00 0.00 0.04
8.4: 0.35 0.04 0.01 0.00 0.00 0.04
8.6: 0.40 0.04 0.01 0.00 0.00 0.05
8.8: 0.42 0.05 0.01 0.00 0.00 0.05
9.0: 0.41 0.05 0.01 0.00 0.00 0.06
9.2: 0.46 0.06 0.01 0.00 0.00 0.07
9.4: 0.52 0.08 0.01 0.00 0.00 0.09
9.6: 0.44 0.06 0.01 0.00 0.00 0.07
9.8: 0.43 0.06 0.01 0.00 0.00 0.07
10.0: 0.44 0.06 0.01 0.00 0.00 0.06
10.2: 0.44 0.06 0.01 0.00 0.00 0.06
10.4: 0.44 0.05 0.01 0.00 0.00 0.05
10.6: 0.48 0.05 0.01 0.00 0.00 0.05
10.8: 0.46 0.04 0.01 0.00 0.00 0.05
11.0: 0.50 0.05 0.01 0.00 0.00 0.05
11.2: 0.49 0.04 0.01 0.00 0.00 0.05
11.4: 0.48 0.04 0.01 0.00 0.00 0.05
11.6: 0.45 0.03 0.01 0.00 0.00 0.06
11.8: 0.38 0.03 0.01 0.00 0.00 0.05
12.0: 0.39 0.03 0.01 0.00 0.00 0.05
12.2: 0.45 0.03 0.01 0.00 0.00 0.05
12.4: 0.42 0.03 0.01 0.00 0.00 0.04
12.6: 0.42 0.02 0.01 0.00 0.00 0.04
12.8: 0.40 0.02 0.01 0.00 0.00 0.03
13.0: 0.41 0.02 0.01 0.00 0.00 0.04
13.2: 0.36 0.02 0.01 0.00 0.00 0.03
13.4: 0.35 0.02 0.01 0.00 0.00 0.03
13.6: 0.34 0.02 0.01 0.00 0.00 0.03
13.8: 0.35 0.02 0.01 0.00 0.00 0.03

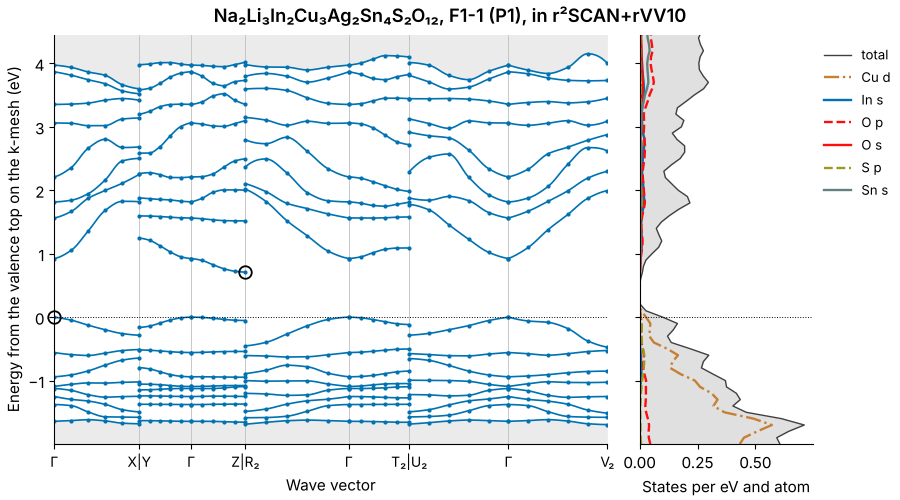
Bands and density of states of F1-1, in its cell of 30 atoms. The gap is 0.71 eV and indirect. The valence top lies at Γ with most weight on Cu d, and the conduction bottom at Z with most on O p. Dots are calculated levels and lines join them in order of energy; only 16 bands round the valence top were kept, and any others lie in the grey areas. Rings mark the band edges.

F1-SQS, a special quasirandom structure of polymorph F1, has 60 atoms in the cell that was calculated.
Its relaxation, from the learned potential's structure, with the volume in Å³/atom, the pressure in GPa, the largest force in eV/Å and the energy in meV/atom above the last step's:
14.716 +1.07 0.549 +2.83
14.999 -0.04 0.529 +3.75
14.745 +0.13 0.112 +0.53
14.760 -0.06 0.135 +0.39
14.769 -0.16 0.092 +0.23
14.746 +0.04 0.058 +0.13
14.763 -0.16 0.051 +0.09
14.744 +0.08 0.193 +0.25
14.765 -0.10 0.061 +0.12
14.761 -0.05 0.121 +0.12
14.758 +0.01 0.049 0.00
14.759 +0.02 0.033 0.00
Relaxed:
P1; a 10.265, b 10.471, c 10.709, α 110.6, β 98.8, γ 117.4
Na 0.923 0.835 0.404
Na 0.899 0.826 0.064
Na 0.639 0.512 0.735
Na 0.036 0.402 0.628
Li 0.643 0.767 0.574
Li 0.946 0.455 0.422
Li 0.395 0.342 0.877
Li 0.895 0.402 0.930
Li 0.522 0.428 0.416
Li 0.624 0.836 0.094
In 0.486 0.941 0.607
In 0.212 0.212 0.072
In 0.219 0.202 0.567
In 0.666 0.462 0.144
Cu 0.397 0.125 0.638
Cu 0.442 0.100 0.899
Cu 0.912 0.800 0.706
Cu 0.121 0.784 0.843
Cu 0.061 0.532 0.210
Cu 0.419 0.921 0.143
Ag 0.180 0.863 0.642
Ag 0.215 0.871 0.387
Ag 0.490 0.136 0.418
Ag 0.637 0.232 0.226
Sn 0.442 0.667 0.772
Sn 0.771 0.999 0.926
Sn 0.464 0.648 0.262
Sn 0.284 0.492 0.442
Sn 0.942 0.161 0.761
Sn 0.266 0.504 0.946
Sn 0.940 0.164 0.260
Sn 0.760 0.008 0.420
S 0.961 0.654 0.161
S 0.601 0.301 0.860
S 0.308 0.013 0.028
S 0.915 0.590 0.645
O 0.334 0.440 0.769
O 0.494 0.559 0.586
O 0.670 0.764 0.904
O 0.386 0.726 0.955
O 0.244 0.593 0.618
O 0.549 0.895 0.780
O 0.368 0.420 0.275
O 0.488 0.535 0.075
O 0.160 0.256 0.404
O 0.063 0.409 0.307
O 0.242 0.556 0.135
O 0.413 0.709 0.444
O 0.842 0.935 0.750
O 0.986 0.112 0.575
O 0.178 0.251 0.894
O 0.874 0.213 0.928
O 0.721 0.070 0.608
O 0.040 0.407 0.829
O 0.846 0.946 0.261
O 0.992 0.077 0.078
O 0.688 0.772 0.403
O 0.538 0.872 0.261
O 0.728 0.071 0.107
O 0.845 0.225 0.409
Na has 4 S/O at 2.13–2.98 Å (uncounted ones from 2.66); Li has 2 to 5 S/O at 1.88–2.61 Å (uncounted ones from 2.70); In has 3 or 4 S/O at 2.07–2.69 Å; Cu has 1 to 3 S/O at 1.82–2.30 Å; Ag has 1 to 6 S/O at 2.37–4.18 Å (uncounted ones from 3.12); Sn has 6 O at 1.98–2.29 Å; In–Cu contacts of 2.43–2.44 Å; Cu–Ag contacts of 2.58–2.62 Å.
By those neighbours, the Na polyhedra share corners and edges with one another and form isolated groups; the Li polyhedra share corners with one another and form isolated groups; no two In share an anion; the Cu polyhedra share corners with one another and form isolated groups; the Ag polyhedra share corners and edges with one another and form isolated groups; the Sn polyhedra share edges with one another and form sheets. All the bonds between cations and anions together form a three-dimensional network.

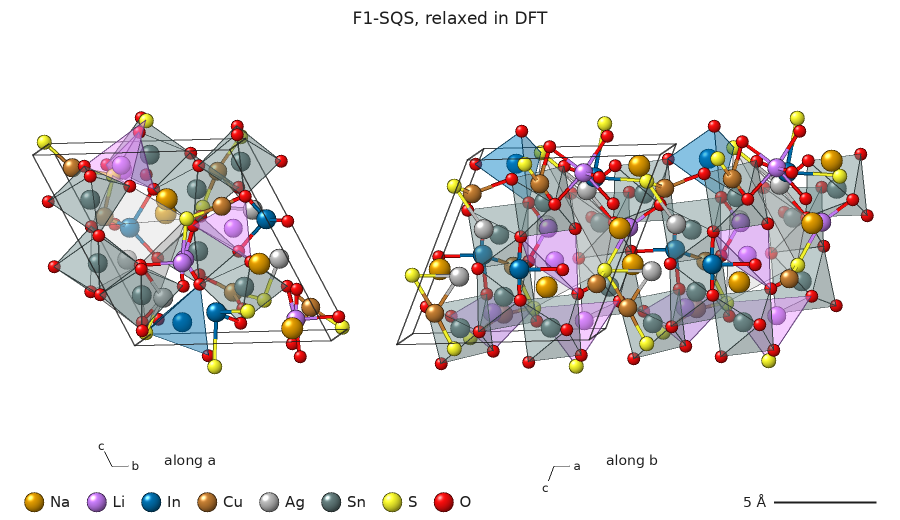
F1-SQS, relaxed in DFT, seen along a (left) and along b (right), with its conventional cell outlined. Polyhedra are drawn round Li, In, Ag and Sn where four to nine neighbours enclose it, and the bonds of Na are left out.

Volume 14.76 Å³/atom. Energy +68.9 meV/atom above DFT's lowest, where the learned potential had +68.8 above its own lowest of these.
On the final k-mesh, 3×3×3, the largest force is 0.035 eV/Å.
The gap is 0.46 eV, and direct.
The valence top lies at k = (0.000, 0.000, 0.000) in the calculated cell's axes, and is 37% Cu d, 13% Ag s, 12% O p, 8% Ag d and 7% S p. Its inverse masses along x, y and z are 1.05, 2.90 and 2.35 per electron mass.
The conduction bottom lies at k = (0.000, 0.000, 0.000) in the calculated cell's axes, and is 25% Cu d, 15% In s, 14% O p, 7% Ag s and 6% Cu p. Its inverse masses along x, y and z are 1.38, 3.09 and 3.59 per electron mass.
The relaxation and the bands in r²SCAN+rVV10 took 27133 s on 16 CPU cores (AMD EPYC).
In our DFT code, on that code's own k-mesh, r²SCAN without rVV10 gives a gap of 0.46 eV and the hybrid with 15.8% exact exchange 1.07 eV. That share is 1/ε∞, with ε∞ = 6.34 from r²SCAN's linear response for F1-1, since this one's own ε∞ wasn't calculated. Adding the shift gives 1.07 eV.
The density of states per eV and atom, smeared by 0.1 eV, against the energy in eV from the valence top. An orbital's share counts only what lies in the atoms' spheres. Energies with no states are left out. Columns: total, O p, Cu d, Ag d, Sn p.
-8.0: 0.23 0.08 0.00 0.00 0.00
-7.8: 0.14 0.05 0.00 0.00 0.00
-7.6: 0.04 0.01 0.00 0.00 0.00
-7.4: 0.14 0.05 0.00 0.00 0.01
-7.2: 0.14 0.05 0.00 0.00 0.01
-7.0: 0.11 0.04 0.00 0.00 0.01
-6.8: 0.19 0.07 0.00 0.00 0.02
-6.6: 0.32 0.13 0.01 0.01 0.04
-6.4: 0.47 0.21 0.01 0.01 0.06
-6.2: 0.45 0.18 0.01 0.01 0.05
-6.0: 0.48 0.18 0.02 0.02 0.04
-5.8: 0.55 0.21 0.02 0.03 0.04
-5.6: 0.49 0.19 0.02 0.04 0.03
-5.4: 0.52 0.18 0.02 0.08 0.03
-5.2: 0.58 0.20 0.03 0.11 0.03
-5.0: 0.75 0.21 0.04 0.20 0.03
-4.8: 0.78 0.22 0.05 0.22 0.03
-4.6: 0.88 0.25 0.06 0.26 0.02
-4.4: 0.98 0.27 0.07 0.29 0.02
-4.2: 0.95 0.28 0.08 0.27 0.01
-4.0: 1.00 0.33 0.09 0.26 0.01
-3.8: 1.07 0.37 0.10 0.26 0.01
-3.6: 1.07 0.42 0.10 0.22 0.01
-3.4: 1.10 0.51 0.11 0.14 0.01
-3.2: 1.02 0.50 0.14 0.08 0.01
-3.0: 1.12 0.54 0.23 0.06 0.01
-2.8: 1.06 0.43 0.33 0.06 0.00
-2.6: 0.98 0.36 0.37 0.05 0.00
-2.4: 0.72 0.14 0.41 0.05 0.00
-2.2: 0.58 0.06 0.39 0.03 0.00
-2.0: 0.55 0.05 0.36 0.02 0.00
-1.8: 0.56 0.05 0.38 0.02 0.00
-1.6: 0.48 0.04 0.31 0.01 0.00
-1.4: 0.50 0.04 0.32 0.01 0.00
-1.2: 0.32 0.03 0.18 0.01 0.00
-1.0: 0.13 0.01 0.07 0.00 0.00
-0.8: 0.23 0.02 0.11 0.01 0.00
-0.6: 0.20 0.02 0.10 0.00 0.00
-0.4: 0.08 0.01 0.03 0.00 0.00
-0.2: 0.07 0.01 0.02 0.00 0.00
0.0: 0.03 0.00 0.01 0.00 0.00
0.4: 0.01 0.00 0.00 0.00 0.00
0.6: 0.04 0.00 0.01 0.00 0.00
0.8: 0.07 0.01 0.01 0.00 0.00
1.0: 0.11 0.01 0.01 0.00 0.00
1.2: 0.09 0.01 0.01 0.00 0.00
1.4: 0.07 0.01 0.01 0.00 0.00
1.6: 0.08 0.01 0.01 0.00 0.00
1.8: 0.13 0.01 0.01 0.00 0.00
2.0: 0.15 0.01 0.01 0.00 0.00
2.2: 0.18 0.02 0.01 0.00 0.00
2.4: 0.18 0.02 0.01 0.00 0.00
2.6: 0.20 0.02 0.01 0.00 0.00
2.8: 0.26 0.03 0.01 0.00 0.00
3.0: 0.26 0.03 0.01 0.00 0.00
3.2: 0.21 0.02 0.01 0.00 0.00
3.4: 0.19 0.03 0.01 0.00 0.00
3.6: 0.26 0.04 0.01 0.00 0.00
3.8: 0.31 0.05 0.01 0.00 0.01
4.0: 0.32 0.06 0.01 0.00 0.01
4.2: 0.34 0.06 0.01 0.00 0.01
4.4: 0.27 0.05 0.01 0.00 0.01
4.6: 0.28 0.05 0.01 0.00 0.01
4.8: 0.27 0.05 0.01 0.00 0.01
5.0: 0.27 0.04 0.01 0.00 0.01
5.2: 0.25 0.03 0.01 0.00 0.01
5.4: 0.28 0.03 0.01 0.00 0.01
5.6: 0.30 0.03 0.01 0.00 0.02
5.8: 0.32 0.03 0.01 0.00 0.02
6.0: 0.31 0.03 0.01 0.00 0.02
6.2: 0.30 0.03 0.01 0.00 0.03
6.4: 0.32 0.03 0.01 0.00 0.03
6.6: 0.32 0.03 0.01 0.00 0.03
6.8: 0.32 0.03 0.01 0.00 0.03
7.0: 0.36 0.03 0.01 0.00 0.04
7.2: 0.37 0.04 0.01 0.00 0.04
7.4: 0.34 0.04 0.01 0.00 0.04
7.6: 0.36 0.04 0.01 0.00 0.04
7.8: 0.32 0.03 0.01 0.00 0.03
8.0: 0.34 0.04 0.01 0.00 0.04
8.2: 0.34 0.04 0.01 0.00 0.04
8.4: 0.31 0.04 0.00 0.00 0.04
8.6: 0.27 0.03 0.00 0.00 0.03

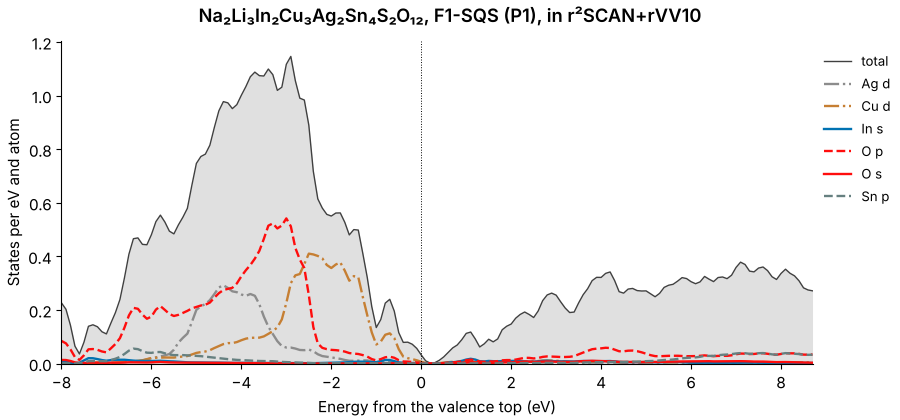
Density of states of F1-SQS, smeared by 0.1 eV. The gap on the k-mesh is 0.46 eV. The valence top has most weight on Cu d, and the conduction bottom on Cu d. No bands along a path were calculated for this cell of 60 atoms.

S1, an ordered state, has 60 atoms in the cell that was calculated.
Its relaxation, from the learned potential's structure, with the volume in Å³/atom, the pressure in GPa, the largest force in eV/Å and the energy in meV/atom above the last step's:
15.707 +0.90 0.467 +1.95
15.436 +2.03 0.467 +2.78
15.694 +0.02 0.074 +0.09
15.692 0.00 0.075 +0.04
15.689 +0.08 0.085 +0.02
15.691 +0.04 0.101 +0.12
15.697 +0.06 0.035 0.00
Relaxed:
P1; a 10.624, b 10.675, c 11.083, α 64.5, β 63.7, γ 60.2
Na 0.681 0.262 0.719
Na 0.023 0.714 0.760
Na 0.750 0.691 0.716
Na 0.492 0.905 0.323
Li 0.473 0.541 0.865
Li 0.925 0.484 0.043
Li 0.403 0.980 0.081
Li 0.374 0.446 0.184
Li 0.380 0.728 0.277
Li 0.883 0.949 0.155
In 0.149 0.237 0.301
In 0.011 0.036 0.800
In 0.508 0.043 0.788
In 0.691 0.252 0.296
Cu 0.544 0.606 0.537
Cu 0.828 0.578 0.345
Cu 0.070 0.918 0.336
Cu 0.089 0.367 0.701
Cu 0.699 0.066 0.540
Cu 0.248 0.565 0.520
Ag 0.004 0.274 0.563
Ag 0.091 0.000 0.531
Ag 0.004 0.672 0.402
Ag 0.448 0.270 0.543
Sn 0.093 0.149 0.028
Sn 0.750 0.823 0.037
Sn 0.092 0.643 0.043
Sn 0.770 0.334 0.986
Sn 0.585 0.155 0.043
Sn 0.259 0.809 0.036
Sn 0.595 0.649 0.034
Sn 0.272 0.331 0.993
S 0.762 0.524 0.564
S 0.316 0.723 0.523
S 0.205 0.408 0.485
S 0.913 0.876 0.534
O 0.459 0.848 0.921
O 0.880 0.143 0.135
O 0.075 0.281 0.128
O 0.136 0.010 0.922
O 0.699 0.954 0.158
O 0.285 0.685 0.927
O 0.478 0.341 0.902
O 0.882 0.625 0.152
O 0.553 0.779 0.156
O 0.639 0.538 0.896
O 0.732 0.441 0.128
O 0.785 0.191 0.900
O 0.959 0.839 0.923
O 0.376 0.137 0.152
O 0.578 0.285 0.142
O 0.623 0.025 0.922
O 0.208 0.947 0.158
O 0.784 0.700 0.917
O 0.983 0.337 0.890
O 0.391 0.630 0.160
O 0.062 0.766 0.162
O 0.128 0.528 0.915
O 0.213 0.430 0.153
O 0.300 0.174 0.913
Na has 4 S/O at 2.17–2.91 Å; Li has 3 or 5 S/O at 1.87–2.48 Å (uncounted ones from 2.41); In has 3 O at 2.13–2.32 Å; Cu has 1 or 2 S/O at 1.85–2.16 Å; Ag has 1 to 4 S/O at 2.31–3.13 Å; Sn has 6 O at 1.98–2.22 Å; In–Cu contacts of 2.59 Å; Cu–Ag contacts of 2.47 Å; In–Ag contacts of 2.72 Å; Ag–Ag contacts of 2.73 Å.
By those neighbours, the Na polyhedra share corners and edges with one another and form isolated groups; the Li polyhedra share corners with one another and form isolated groups; no two In share an anion; the Cu polyhedra share corners with one another and form isolated groups; the Ag polyhedra share corners and edges with one another and form isolated groups; the Sn polyhedra share edges with one another and form sheets. All the bonds between cations and anions together form a three-dimensional network.

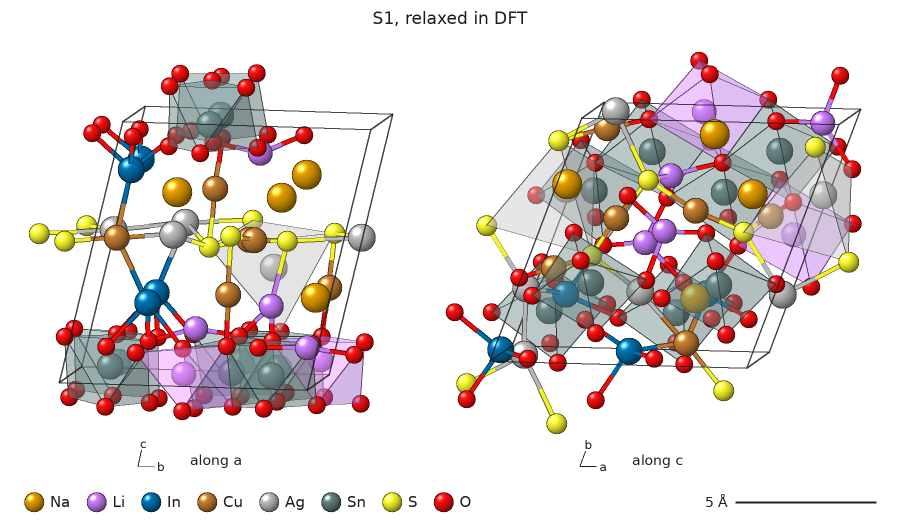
S1, relaxed in DFT, seen along a (left) and along c (right), with its conventional cell outlined. Polyhedra are drawn round Li, Ag and Sn where four to nine neighbours enclose it, and the bonds of Na are left out.

Volume 15.70 Å³/atom. Energy +11.6 meV/atom above DFT's lowest, where the learned potential had 0.0 above its own lowest of these.
On the final k-mesh, 3×3×3, the largest force is 0.014 eV/Å.
The gap is 1.65 eV, and the smallest direct one 1.68 eV.
The valence top lies at k = (0.000, 0.333, 0.000) in the calculated cell's axes, and is 24% In s, 24% Cu d, 18% O p, 13% Ag d and 6% In p. Its inverse masses along x, y and z are 0.19, 0.24 and 0.36 per electron mass.
The conduction bottom lies at k = (0.333, -0.333, 0.333) in the calculated cell's axes, and is 21% Cu d, 13% Cu p, 12% O p, 11% In p and 6% Ag s. Its inverse masses along x, y and z are 0.56, 1.45 and 0.45 per electron mass.
The relaxation and the bands in r²SCAN+rVV10 took 29937 s on 16 CPU cores (AMD EPYC).
In our DFT code, on that code's own k-mesh, r²SCAN without rVV10 gives a gap of 1.62 eV and the hybrid with 15.8% exact exchange 2.48 eV. That share is 1/ε∞, with ε∞ = 6.34 from r²SCAN's linear response for F1-1, since this one's own ε∞ wasn't calculated. Adding the shift gives 2.50 eV.
The density of states per eV and atom, smeared by 0.1 eV, against the energy in eV from the valence top. An orbital's share counts only what lies in the atoms' spheres. Energies with no states are left out. Columns: total, O p, Cu d, Ag d, Sn s, Sn p.
-8.0: 0.18 0.07 0.00 0.00 0.05 0.00
-7.8: 0.25 0.09 0.00 0.00 0.06 0.00
-7.6: 0.17 0.06 0.00 0.00 0.03 0.00
-7.4: 0.21 0.08 0.00 0.00 0.04 0.00
-7.2: 0.22 0.08 0.00 0.00 0.04 0.00
-7.0: 0.11 0.04 0.00 0.00 0.02 0.00
-6.8: 0.02 0.01 0.00 0.00 0.00 0.00
-6.6: 0.13 0.06 0.00 0.00 0.00 0.01
-6.4: 0.20 0.08 0.00 0.00 0.01 0.02
-6.2: 0.19 0.08 0.00 0.00 0.00 0.02
-6.0: 0.25 0.10 0.01 0.01 0.00 0.02
-5.8: 0.42 0.16 0.02 0.03 0.00 0.04
-5.6: 0.47 0.18 0.02 0.02 0.00 0.05
-5.4: 0.53 0.19 0.02 0.04 0.00 0.05
-5.2: 0.55 0.17 0.03 0.06 0.00 0.04
-5.0: 0.57 0.19 0.02 0.08 0.00 0.04
-4.8: 0.55 0.17 0.02 0.11 0.00 0.03
-4.6: 0.60 0.17 0.02 0.15 0.00 0.03
-4.4: 0.73 0.21 0.03 0.19 0.00 0.03
-4.2: 0.82 0.20 0.04 0.26 0.00 0.03
-4.0: 0.90 0.24 0.04 0.31 0.00 0.03
-3.8: 0.96 0.27 0.05 0.33 0.00 0.02
-3.6: 0.89 0.29 0.05 0.25 0.00 0.02
-3.4: 0.84 0.31 0.06 0.19 0.00 0.02
-3.2: 0.88 0.34 0.07 0.17 0.00 0.01
-3.0: 0.95 0.42 0.08 0.13 0.00 0.01
-2.8: 0.93 0.46 0.08 0.08 0.00 0.01
-2.6: 1.02 0.52 0.10 0.08 0.00 0.01
-2.4: 1.12 0.61 0.13 0.06 0.00 0.01
-2.2: 1.17 0.57 0.26 0.05 0.00 0.00
-2.0: 1.15 0.38 0.49 0.04 0.00 0.00
-1.8: 1.08 0.22 0.63 0.04 0.00 0.00
-1.6: 1.02 0.08 0.77 0.03 0.00 0.00
-1.4: 0.72 0.05 0.54 0.02 0.00 0.00
-1.2: 0.42 0.04 0.26 0.02 0.00 0.00
-1.0: 0.43 0.04 0.24 0.02 0.00 0.00
-0.8: 0.37 0.03 0.19 0.02 0.00 0.00
-0.6: 0.35 0.02 0.16 0.02 0.00 0.00
-0.4: 0.21 0.02 0.08 0.01 0.00 0.00
-0.2: 0.10 0.01 0.02 0.01 0.00 0.00
0.0: 0.11 0.02 0.02 0.01 0.00 0.00
0.2: 0.01 0.00 0.00 0.00 0.00 0.00
1.6: 0.05 0.00 0.00 0.00 0.00 0.00
1.8: 0.08 0.00 0.00 0.00 0.00 0.00
2.0: 0.06 0.00 0.00 0.00 0.00 0.00
2.2: 0.11 0.01 0.01 0.00 0.00 0.00
2.4: 0.13 0.01 0.01 0.00 0.00 0.00
2.6: 0.21 0.02 0.01 0.01 0.01 0.00
2.8: 0.23 0.02 0.01 0.00 0.01 0.00
3.0: 0.20 0.02 0.01 0.00 0.01 0.00
3.2: 0.26 0.02 0.01 0.00 0.01 0.00
3.4: 0.22 0.02 0.01 0.00 0.01 0.00
3.6: 0.20 0.02 0.01 0.00 0.01 0.00
3.8: 0.23 0.02 0.01 0.00 0.01 0.00
4.0: 0.25 0.03 0.01 0.00 0.01 0.00
4.2: 0.27 0.04 0.01 0.00 0.02 0.00
4.4: 0.30 0.05 0.01 0.00 0.03 0.00
4.6: 0.32 0.05 0.01 0.00 0.03 0.00
4.8: 0.31 0.06 0.01 0.00 0.04 0.00
5.0: 0.31 0.05 0.01 0.00 0.03 0.01
5.2: 0.31 0.05 0.01 0.00 0.03 0.01
5.4: 0.32 0.05 0.01 0.00 0.03 0.01
5.6: 0.29 0.04 0.01 0.00 0.03 0.01
5.8: 0.26 0.03 0.01 0.00 0.02 0.01
6.0: 0.26 0.03 0.01 0.00 0.01 0.01
6.2: 0.26 0.02 0.01 0.00 0.01 0.01
6.4: 0.30 0.02 0.01 0.00 0.01 0.02
6.6: 0.32 0.03 0.01 0.00 0.01 0.02
6.8: 0.32 0.03 0.01 0.00 0.01 0.02
7.0: 0.34 0.03 0.01 0.00 0.01 0.03
7.2: 0.36 0.03 0.01 0.00 0.00 0.04
7.4: 0.33 0.03 0.00 0.00 0.00 0.03
7.6: 0.34 0.03 0.00 0.00 0.00 0.03
7.8: 0.36 0.03 0.01 0.00 0.00 0.04
8.0: 0.36 0.03 0.01 0.00 0.00 0.04
8.2: 0.34 0.03 0.01 0.00 0.00 0.04
8.4: 0.32 0.03 0.01 0.00 0.00 0.03
8.6: 0.37 0.04 0.01 0.00 0.00 0.04
8.8: 0.33 0.04 0.01 0.00 0.00 0.03
9.0: 0.31 0.03 0.01 0.00 0.00 0.03
9.2: 0.27 0.03 0.00 0.00 0.00 0.03

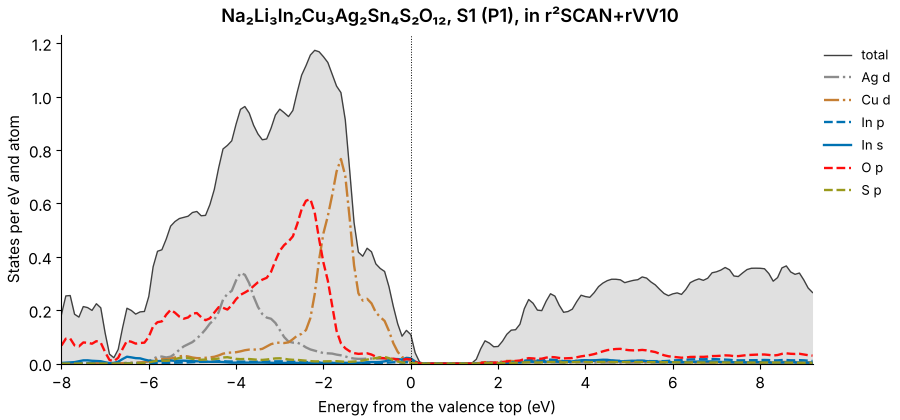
Density of states of S1, smeared by 0.1 eV. The gap on the k-mesh is 1.65 eV. The valence top has most weight on In s, and the conduction bottom on Cu d. No bands along a path were calculated for this cell of 60 atoms.

S15, an ordered state, has 60 atoms in the cell that was calculated.
Its relaxation, from the learned potential's structure, with the volume in Å³/atom, the pressure in GPa, the largest force in eV/Å and the energy in meV/atom above the last step's:
15.811 +0.89 0.450 +1.94
16.119 -0.04 0.442 +2.99
15.811 +0.14 0.094 +0.10
15.801 +0.11 0.087 +0.13
15.833 -0.04 0.053 +0.01
15.812 +0.05 0.029 0.00
Relaxed:
P1; a 10.599, b 10.635, c 11.311, α 62.9, β 63.8, γ 60.6
Na 0.731 0.310 0.287
Na 0.272 0.977 0.243
Na 0.328 0.224 0.279
Na 0.111 0.513 0.687
Li 0.440 0.526 0.164
Li 0.523 0.084 0.950
Li 0.044 0.604 0.904
Li 0.601 0.858 0.207
Li 0.538 0.604 0.901
Li 0.053 0.122 0.851
In 0.766 0.848 0.704
In 0.955 0.987 0.205
In 0.952 0.498 0.212
In 0.756 0.327 0.708
Cu 0.376 0.428 0.458
Cu 0.421 0.163 0.665
Cu 0.086 0.924 0.663
Cu 0.935 0.304 0.462
Cu 0.415 0.707 0.460
Cu 0.453 0.707 0.660
Ag 0.722 0.956 0.448
Ag 0.993 0.904 0.468
Ag 0.312 0.015 0.605
Ag 0.730 0.556 0.463
Sn 0.847 0.919 0.970
Sn 0.178 0.249 0.972
Sn 0.358 0.911 0.965
Sn 0.663 0.234 0.017
Sn 0.847 0.412 0.967
Sn 0.187 0.751 0.963
Sn 0.350 0.412 0.961
Sn 0.673 0.726 0.008
S 0.474 0.200 0.452
S 0.258 0.665 0.428
S 0.549 0.819 0.451
S 0.112 0.082 0.464
O 0.147 0.550 0.068
O 0.860 0.131 0.865
O 0.723 0.926 0.870
O 0.986 0.870 0.078
O 0.049 0.302 0.852
O 0.321 0.713 0.068
O 0.652 0.522 0.100
O 0.380 0.118 0.855
O 0.225 0.442 0.850
O 0.457 0.372 0.100
O 0.561 0.282 0.868
O 0.803 0.213 0.107
O 0.159 0.038 0.083
O 0.869 0.624 0.861
O 0.718 0.427 0.867
O 0.972 0.371 0.091
O 0.048 0.804 0.847
O 0.303 0.217 0.086
O 0.654 0.026 0.101
O 0.380 0.618 0.846
O 0.236 0.945 0.843
O 0.478 0.869 0.095
O 0.570 0.788 0.857
O 0.800 0.717 0.107
Na has 4 or 5 S/O at 2.22–3.05 Å; Li has 3 to 6 S/O at 1.85–2.43 Å (uncounted ones from 2.40); In has 3 O at 2.13–2.31 Å; Cu has 1 or 2 S/O at 1.84–2.21 Å; Ag has 1 to 4 S/O at 2.31–2.83 Å; Sn has 6 O at 2.00–2.19 Å; Cu–Ag contacts of 2.48 Å; Cu–Cu contacts of 2.47 Å; Ag–Ag contacts of 2.74 Å.
By those neighbours, the Na polyhedra share corners and edges with one another and form isolated groups; the Li polyhedra share edges with one another and form isolated groups; no two In share an anion; the Cu polyhedra share corners with one another and form isolated groups; the Ag polyhedra share corners and edges with one another and form isolated groups; the Sn polyhedra share edges with one another and form sheets. All the bonds between cations and anions together form a three-dimensional network.

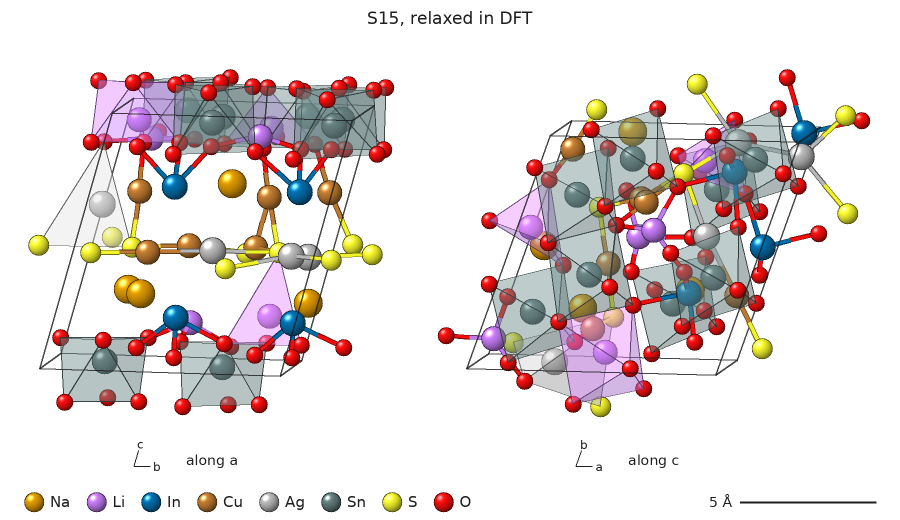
S15, relaxed in DFT, seen along a (left) and along c (right), with its conventional cell outlined. Polyhedra are drawn round Li, Ag and Sn where four to nine neighbours enclose it, and the bonds of Na are left out.

Volume 15.81 Å³/atom. Energy +17.1 meV/atom above DFT's lowest, where the learned potential had +5.3 above its own lowest of these.
On the final k-mesh, 3×3×3, the largest force is 0.027 eV/Å.
The gap is 1.66 eV, and the smallest direct one 1.68 eV.
The valence top lies at k = (0.333, 0.000, 0.000) in the calculated cell's axes, and is 29% Cu d, 22% In s, 16% O p, 12% Ag d and 7% S p. Its inverse masses along x, y and z are 0.41, 0.45 and 0.64 per electron mass.
The conduction bottom lies at k = (-0.333, 0.000, 0.333) in the calculated cell's axes, and is 25% Cu d, 12% O p, 10% In p, 9% Cu p and 6% Ag s. Its inverse masses along x, y and z are 0.54, 1.60 and 0.38 per electron mass.
The relaxation and the bands in r²SCAN+rVV10 took 16193 s on 16 CPU cores (AMD EPYC).
In our DFT code, on that code's own k-mesh, r²SCAN without rVV10 gives a gap of 1.59 eV and the hybrid with 15.8% exact exchange 2.49 eV. That share is 1/ε∞, with ε∞ = 6.34 from r²SCAN's linear response for F1-1, since this one's own ε∞ wasn't calculated. Adding the shift gives 2.55 eV.
The density of states per eV and atom, smeared by 0.1 eV, against the energy in eV from the valence top. An orbital's share counts only what lies in the atoms' spheres. Energies with no states are left out. Columns: total, O p, Cu d, Ag d, Sn s, Sn p.
-8.0: 0.26 0.09 0.00 0.00 0.06 0.00
-7.8: 0.20 0.07 0.00 0.00 0.05 0.00
-7.6: 0.16 0.06 0.00 0.00 0.03 0.00
-7.4: 0.26 0.10 0.00 0.00 0.05 0.00
-7.2: 0.24 0.09 0.00 0.00 0.05 0.00
-7.0: 0.03 0.01 0.00 0.00 0.01 0.00
-6.8: 0.03 0.01 0.00 0.00 0.00 0.00
-6.6: 0.16 0.07 0.00 0.00 0.00 0.01
-6.4: 0.19 0.08 0.00 0.00 0.00 0.02
-6.2: 0.17 0.07 0.00 0.00 0.00 0.01
-6.0: 0.27 0.12 0.01 0.01 0.00 0.03
-5.8: 0.42 0.17 0.01 0.02 0.00 0.04
-5.6: 0.52 0.20 0.02 0.03 0.00 0.05
-5.4: 0.53 0.20 0.02 0.04 0.00 0.05
-5.2: 0.52 0.16 0.03 0.06 0.00 0.04
-5.0: 0.52 0.18 0.02 0.08 0.00 0.04
-4.8: 0.52 0.16 0.02 0.10 0.00 0.03
-4.6: 0.67 0.20 0.03 0.15 0.00 0.03
-4.4: 0.76 0.22 0.03 0.19 0.00 0.03
-4.2: 0.77 0.21 0.04 0.22 0.00 0.03
-4.0: 0.99 0.26 0.04 0.36 0.00 0.03
-3.8: 0.92 0.26 0.04 0.32 0.00 0.02
-3.6: 0.89 0.29 0.04 0.27 0.00 0.02
-3.4: 0.89 0.32 0.06 0.21 0.00 0.02
-3.2: 0.94 0.38 0.07 0.17 0.00 0.01
-3.0: 0.92 0.41 0.08 0.12 0.00 0.01
-2.8: 0.90 0.43 0.09 0.09 0.00 0.01
-2.6: 1.07 0.56 0.11 0.07 0.00 0.01
-2.4: 1.14 0.61 0.15 0.06 0.00 0.01
-2.2: 1.10 0.54 0.22 0.05 0.00 0.00
-2.0: 1.13 0.38 0.46 0.04 0.00 0.00
-1.8: 0.97 0.14 0.65 0.02 0.00 0.00
-1.6: 0.90 0.06 0.67 0.03 0.00 0.00
-1.4: 0.79 0.04 0.61 0.03 0.00 0.00
-1.2: 0.46 0.04 0.29 0.02 0.00 0.00
-1.0: 0.44 0.04 0.26 0.02 0.00 0.00
-0.8: 0.36 0.02 0.20 0.02 0.00 0.00
-0.6: 0.26 0.02 0.12 0.01 0.00 0.00
-0.4: 0.28 0.02 0.10 0.02 0.00 0.00
-0.2: 0.16 0.02 0.05 0.01 0.00 0.00
0.0: 0.09 0.01 0.02 0.01 0.00 0.00
1.6: 0.04 0.00 0.00 0.00 0.00 0.00
1.8: 0.10 0.00 0.01 0.00 0.00 0.00
2.0: 0.07 0.00 0.00 0.00 0.00 0.00
2.2: 0.10 0.01 0.01 0.00 0.01 0.00
2.4: 0.13 0.01 0.01 0.00 0.00 0.00
2.6: 0.20 0.02 0.01 0.01 0.01 0.00
2.8: 0.25 0.02 0.01 0.01 0.01 0.00
3.0: 0.24 0.02 0.01 0.00 0.01 0.00
3.2: 0.20 0.02 0.01 0.00 0.01 0.00
3.4: 0.23 0.02 0.01 0.00 0.01 0.00
3.6: 0.22 0.02 0.01 0.00 0.01 0.00
3.8: 0.23 0.02 0.01 0.00 0.01 0.00
4.0: 0.25 0.03 0.01 0.00 0.01 0.00
4.2: 0.27 0.04 0.01 0.00 0.02 0.00
4.4: 0.32 0.05 0.01 0.00 0.03 0.00
4.6: 0.33 0.05 0.01 0.00 0.03 0.00
4.8: 0.33 0.05 0.01 0.00 0.04 0.00
5.0: 0.31 0.05 0.01 0.00 0.03 0.00
5.2: 0.31 0.05 0.01 0.00 0.03 0.01
5.4: 0.31 0.05 0.01 0.00 0.03 0.01
5.6: 0.33 0.04 0.01 0.00 0.03 0.01
5.8: 0.26 0.03 0.01 0.00 0.02 0.01
6.0: 0.21 0.02 0.00 0.00 0.01 0.01
6.2: 0.26 0.02 0.01 0.00 0.01 0.01
6.4: 0.27 0.02 0.00 0.00 0.01 0.02
6.6: 0.32 0.03 0.01 0.00 0.01 0.02
6.8: 0.35 0.03 0.01 0.00 0.01 0.03
7.0: 0.32 0.03 0.01 0.00 0.00 0.03
7.2: 0.31 0.02 0.00 0.00 0.00 0.03
7.4: 0.34 0.03 0.01 0.00 0.00 0.04
7.6: 0.34 0.03 0.01 0.00 0.00 0.03
7.8: 0.37 0.03 0.01 0.00 0.00 0.04
8.0: 0.38 0.03 0.01 0.00 0.00 0.04
8.2: 0.37 0.03 0.01 0.00 0.00 0.04
8.4: 0.33 0.03 0.01 0.00 0.00 0.04
8.6: 0.34 0.04 0.01 0.00 0.00 0.04
8.8: 0.35 0.04 0.01 0.00 0.00 0.04
9.0: 0.31 0.03 0.00 0.00 0.00 0.03
9.2: 0.25 0.03 0.00 0.00 0.00 0.03

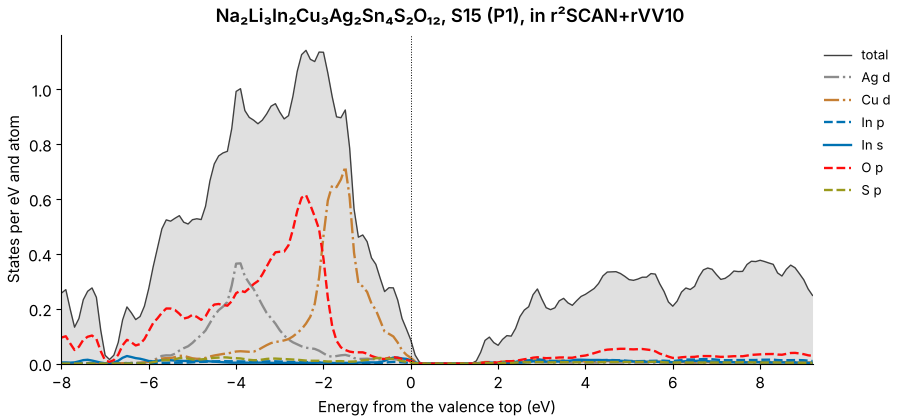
Density of states of S15, smeared by 0.1 eV. The gap on the k-mesh is 1.66 eV. The valence top has most weight on Cu d, and the conduction bottom on Cu d. No bands along a path were calculated for this cell of 60 atoms.

S3, an ordered state, has 60 atoms in the cell that was calculated.
Its relaxation, from the learned potential's structure, with the volume in Å³/atom, the pressure in GPa, the largest force in eV/Å and the energy in meV/atom above the last step's:
14.071 +1.24 0.339 +1.80
14.347 +0.13 0.354 +2.54
14.116 +0.07 0.053 +0.03
14.145 -0.11 0.204 +0.19
14.123 +0.02 0.034 0.00
Relaxed:
P1; a 9.008, b 9.366, c 10.737, α 90.1, β 91.4, γ 110.6
Na 0.573 0.847 0.162
Na 0.888 0.129 0.408
Na 0.561 0.865 0.671
Na 0.888 0.125 0.908
Li 0.070 0.533 0.425
Li 0.399 0.672 0.423
Li 0.059 0.046 0.161
Li 0.073 0.534 0.926
Li 0.401 0.671 0.922
Li 0.056 0.043 0.660
In 0.814 0.469 0.230
In 0.457 0.156 0.174
In 0.814 0.469 0.728
In 0.451 0.160 0.672
Cu 0.607 0.561 0.334
Cu 0.856 0.767 0.282
Cu 0.568 0.508 0.099
Cu 0.608 0.554 0.852
Cu 0.838 0.756 0.755
Cu 0.852 0.685 0.517
Ag 0.828 0.681 0.041
Ag 0.718 0.375 0.464
Ag 0.587 0.565 0.605
Ag 0.717 0.360 0.961
Sn 0.208 0.752 0.168
Sn 0.220 0.926 0.417
Sn 0.243 0.268 0.419
Sn 0.215 0.423 0.172
Sn 0.201 0.750 0.669
Sn 0.216 0.924 0.916
Sn 0.242 0.266 0.918
Sn 0.214 0.421 0.671
S 0.735 0.187 0.142
S 0.699 0.809 0.421
S 0.728 0.190 0.638
S 0.694 0.817 0.899
O 0.086 0.724 0.003
O 0.072 0.538 0.241
O 0.079 0.872 0.252
O 0.356 0.948 0.081
O 0.348 0.633 0.102
O 0.344 0.816 0.326
O 0.103 0.226 0.260
O 0.108 0.059 0.489
O 0.099 0.362 0.005
O 0.377 0.323 0.089
O 0.375 0.140 0.353
O 0.369 0.471 0.332
O 0.081 0.723 0.502
O 0.071 0.536 0.741
O 0.072 0.868 0.752
O 0.352 0.947 0.583
O 0.343 0.634 0.602
O 0.339 0.814 0.825
O 0.101 0.224 0.760
O 0.108 0.059 0.990
O 0.097 0.362 0.504
O 0.374 0.324 0.587
O 0.371 0.138 0.852
O 0.367 0.468 0.833
Na has 6 S/O at 2.37–3.35 Å; Li has 3 or 4 S/O at 1.89–2.54 Å; In has 2 or 4 S/O at 2.06–2.64 Å; Cu has 1 or 2 S/O at 1.94–2.36 Å; Ag has 1 to 3 S/O at 2.26–2.94 Å; Sn has 6 O at 2.02–2.20 Å; In–Cu contacts of 2.58 Å; Cu–Cu contacts of 2.47 Å; Cu–Ag contacts of 2.43–2.62 Å; In–Ag contacts of 2.72 Å.
By those neighbours, the Na polyhedra share corners and edges with one another and form chains; no two Li share an anion; the In polyhedra share corners with one another and form isolated groups; the Cu polyhedra share corners with one another and form isolated groups; no two Ag share an anion; the Sn polyhedra share edges with one another and form sheets. All the bonds between cations and anions together form a three-dimensional network.

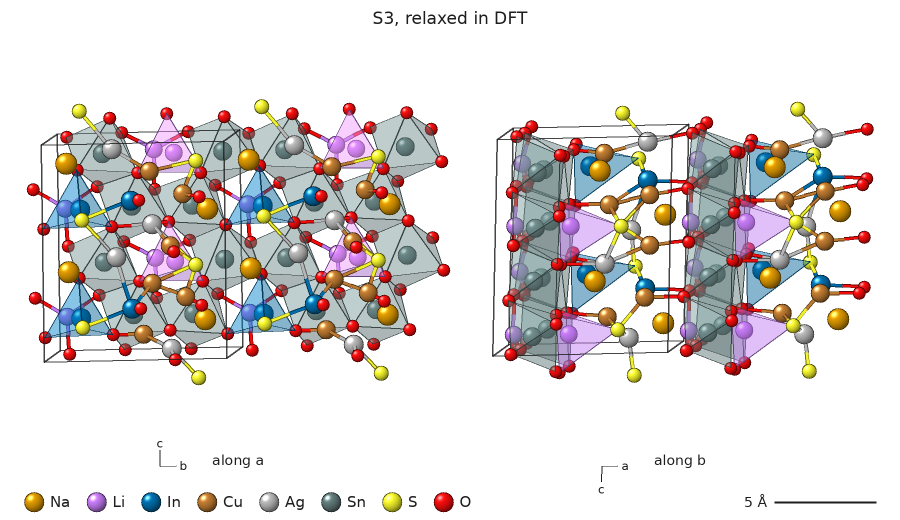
S3, relaxed in DFT, seen along a (left) and along b (right), with its conventional cell outlined. Polyhedra are drawn round Li, In and Sn where four to nine neighbours enclose it, and the bonds of Na are left out.

Volume 14.12 Å³/atom. Energy +3.9 meV/atom above DFT's lowest, where the learned potential had +3.9 above its own lowest of these.
On the final k-mesh, 3×3×2, the largest force is 0.027 eV/Å.
The gap is 0.70 eV, and the smallest direct one 0.76 eV.
The valence top lies at k = (0.000, 0.000, 0.000) in the calculated cell's axes, and is 41% Cu d, 12% In p, 11% O p, 9% Cu p and 7% Ag s. Its inverse masses along x, y and z are 0.34, 0.70 and 1.18 per electron mass.
The conduction bottom lies at k = (0.333, 0.000, 0.000) in the calculated cell's axes, and is 19% O p, 16% In s, 16% O s, 12% Sn s and 11% Cu d. Its inverse masses along x, y and z are 0.67, 1.58 and 1.73 per electron mass.
The relaxation and the bands in r²SCAN+rVV10 took 18280 s on 16 CPU cores (AMD EPYC).
In our DFT code, on that code's own k-mesh, r²SCAN without rVV10 gives a gap of 0.67 eV and the hybrid with 15.8% exact exchange 1.45 eV. That share is 1/ε∞, with ε∞ = 6.34 from r²SCAN's linear response for F1-1, since this one's own ε∞ wasn't calculated. Adding the shift gives 1.48 eV.
The density of states per eV and atom, smeared by 0.1 eV, against the energy in eV from the valence top. An orbital's share counts only what lies in the atoms' spheres. Energies with no states are left out. Columns: total, O p, Cu d, Ag d, Sn s, Sn p.
-8.0: 0.33 0.12 0.00 0.00 0.05 0.00
-7.8: 0.13 0.05 0.00 0.00 0.02 0.00
-7.6: 0.05 0.02 0.00 0.00 0.00 0.00
-7.4: 0.16 0.05 0.00 0.00 0.00 0.01
-7.2: 0.16 0.04 0.00 0.01 0.01 0.01
-7.0: 0.19 0.06 0.00 0.01 0.01 0.01
-6.8: 0.17 0.07 0.00 0.00 0.00 0.02
-6.6: 0.38 0.18 0.01 0.01 0.00 0.05
-6.4: 0.45 0.21 0.01 0.01 0.00 0.06
-6.2: 0.40 0.19 0.01 0.01 0.00 0.04
-6.0: 0.42 0.19 0.01 0.02 0.00 0.04
-5.8: 0.49 0.22 0.01 0.03 0.00 0.04
-5.6: 0.48 0.19 0.01 0.05 0.00 0.03
-5.4: 0.54 0.17 0.02 0.11 0.00 0.03
-5.2: 0.67 0.17 0.02 0.21 0.00 0.02
-5.0: 0.81 0.19 0.03 0.28 0.00 0.02
-4.8: 0.86 0.21 0.04 0.29 0.00 0.02
-4.6: 0.86 0.25 0.04 0.27 0.00 0.02
-4.4: 0.95 0.30 0.06 0.27 0.00 0.02
-4.2: 0.97 0.33 0.06 0.27 0.00 0.02
-4.0: 0.92 0.37 0.06 0.19 0.00 0.02
-3.8: 0.90 0.40 0.07 0.12 0.00 0.01
-3.6: 0.92 0.43 0.07 0.09 0.00 0.01
-3.4: 0.93 0.45 0.09 0.08 0.00 0.01
-3.2: 0.89 0.43 0.09 0.07 0.00 0.01
-3.0: 1.07 0.50 0.13 0.07 0.00 0.01
-2.8: 1.06 0.49 0.17 0.06 0.00 0.00
-2.6: 0.80 0.32 0.20 0.04 0.00 0.00
-2.4: 0.71 0.15 0.37 0.04 0.00 0.00
-2.2: 0.58 0.06 0.38 0.05 0.00 0.00
-2.0: 0.64 0.04 0.48 0.04 0.00 0.00
-1.8: 0.76 0.05 0.61 0.03 0.00 0.00
-1.6: 0.66 0.04 0.51 0.03 0.00 0.00
-1.4: 0.45 0.03 0.32 0.02 0.00 0.00
-1.2: 0.27 0.02 0.18 0.01 0.00 0.00
-1.0: 0.31 0.02 0.17 0.01 0.00 0.00
-0.8: 0.30 0.02 0.16 0.01 0.00 0.00
-0.6: 0.20 0.01 0.10 0.01 0.00 0.00
-0.4: 0.12 0.01 0.04 0.01 0.00 0.00
-0.2: 0.10 0.01 0.03 0.00 0.00 0.00
0.0: 0.08 0.00 0.02 0.00 0.00 0.00
0.6: 0.01 0.00 0.00 0.00 0.00 0.00
0.8: 0.02 0.00 0.00 0.00 0.00 0.00
1.0: 0.05 0.01 0.00 0.00 0.00 0.00
1.2: 0.09 0.01 0.01 0.00 0.00 0.00
1.4: 0.13 0.01 0.01 0.00 0.00 0.00
1.6: 0.12 0.01 0.01 0.00 0.00 0.00
1.8: 0.17 0.02 0.01 0.00 0.00 0.00
2.0: 0.16 0.02 0.01 0.00 0.00 0.00
2.2: 0.14 0.02 0.01 0.00 0.00 0.00
2.4: 0.15 0.02 0.01 0.00 0.00 0.00
2.6: 0.17 0.02 0.01 0.00 0.00 0.00
2.8: 0.17 0.02 0.01 0.00 0.00 0.00
3.0: 0.21 0.02 0.01 0.01 0.01 0.00
3.2: 0.14 0.02 0.01 0.00 0.01 0.00
3.4: 0.22 0.04 0.01 0.00 0.02 0.00
3.6: 0.28 0.06 0.01 0.00 0.03 0.00
3.8: 0.26 0.05 0.01 0.00 0.04 0.00
4.0: 0.24 0.04 0.01 0.00 0.03 0.00
4.2: 0.28 0.06 0.01 0.00 0.04 0.00
4.4: 0.25 0.05 0.01 0.00 0.03 0.00
4.6: 0.20 0.04 0.01 0.00 0.02 0.00
4.8: 0.27 0.05 0.01 0.00 0.03 0.01
5.0: 0.26 0.04 0.01 0.00 0.02 0.01
5.2: 0.26 0.03 0.01 0.00 0.01 0.01
5.4: 0.28 0.03 0.01 0.00 0.01 0.01
5.6: 0.27 0.03 0.01 0.00 0.01 0.01
5.8: 0.27 0.03 0.01 0.00 0.01 0.02
6.0: 0.32 0.03 0.01 0.00 0.01 0.02
6.2: 0.32 0.03 0.01 0.00 0.01 0.02
6.4: 0.30 0.03 0.01 0.00 0.00 0.03
6.6: 0.35 0.03 0.01 0.00 0.00 0.03
6.8: 0.36 0.03 0.01 0.00 0.00 0.03
7.0: 0.37 0.04 0.01 0.00 0.00 0.03
7.2: 0.38 0.04 0.01 0.00 0.00 0.03
7.4: 0.38 0.04 0.01 0.01 0.00 0.04
7.6: 0.37 0.04 0.01 0.00 0.00 0.04
7.8: 0.36 0.04 0.01 0.00 0.00 0.04
8.0: 0.36 0.04 0.01 0.00 0.00 0.04
8.2: 0.30 0.03 0.01 0.00 0.00 0.04
8.4: 0.33 0.04 0.01 0.00 0.00 0.04
8.6: 0.34 0.04 0.01 0.00 0.00 0.04
8.8: 0.30 0.04 0.01 0.00 0.00 0.04

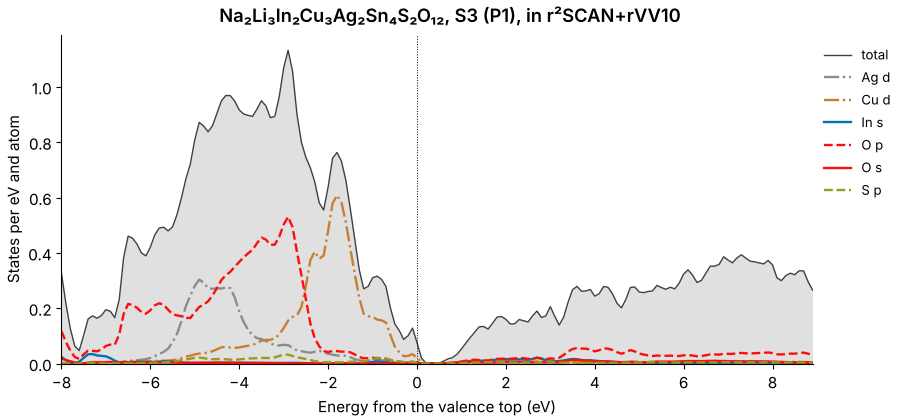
Density of states of S3, smeared by 0.1 eV. The gap on the k-mesh is 0.70 eV. The valence top has most weight on Cu d, and the conduction bottom on O p. No bands along a path were calculated for this cell of 60 atoms.

S4, an ordered state, has 60 atoms in the cell that was calculated.
Its relaxation, from the learned potential's structure, with the volume in Å³/atom, the pressure in GPa, the largest force in eV/Å and the energy in meV/atom above the last step's:
14.064 +1.25 0.340 +1.85
14.316 +0.14 0.335 +2.45
14.117 -0.04 0.044 +0.05
14.117 +0.12 0.176 +0.05
14.111 +0.16 0.201 +0.11
14.136 -0.08 0.082 +0.02
14.117 +0.04 0.041 0.00
14.113 +0.08 0.029 0.00
Relaxed:
P1; a 5.372, b 8.998, c 17.694, α 82.1, β 89.1, γ 88.5
Na 0.319 0.856 0.575
Na 0.817 0.177 0.936
Na 0.353 0.364 0.069
Na 0.815 0.673 0.436
Li 0.850 0.199 0.734
Li 0.848 0.939 0.666
Li 0.321 0.965 0.980
Li 0.853 0.690 0.233
Li 0.848 0.432 0.163
Li 0.323 0.463 0.477
In 0.457 0.427 0.764
In 0.347 0.626 0.921
In 0.461 0.915 0.266
In 0.349 0.123 0.421
Cu 0.674 0.678 0.718
Cu 0.566 0.533 0.613
Cu 0.201 0.695 0.742
Cu 0.698 0.165 0.222
Cu 0.512 0.034 0.123
Cu 0.033 0.987 0.158
Ag 0.081 0.515 0.659
Ag 0.916 0.474 0.818
Ag 0.211 0.189 0.218
Ag 0.932 0.958 0.315
Sn 0.339 0.170 0.625
Sn 0.836 0.242 0.538
Sn 0.836 0.892 0.866
Sn 0.343 0.000 0.789
Sn 0.340 0.669 0.125
Sn 0.834 0.744 0.037
Sn 0.842 0.387 0.366
Sn 0.346 0.491 0.289
S 0.273 0.365 0.905
S 0.810 0.725 0.590
S 0.284 0.860 0.405
S 0.829 0.195 0.095
O 0.006 0.277 0.638
O 0.480 0.200 0.732
O 0.505 0.359 0.564
O 0.167 0.117 0.526
O 0.206 0.969 0.685
O 0.653 0.066 0.594
O 0.518 0.010 0.889
O 0.981 0.920 0.970
O 0.007 0.085 0.819
O 0.176 0.787 0.837
O 0.707 0.696 0.930
O 0.665 0.870 0.765
O 0.006 0.778 0.139
O 0.485 0.692 0.231
O 0.505 0.858 0.065
O 0.166 0.620 0.026
O 0.207 0.468 0.183
O 0.653 0.563 0.092
O 0.524 0.507 0.387
O 0.981 0.420 0.471
O 0.013 0.580 0.318
O 0.180 0.283 0.339
O 0.709 0.193 0.431
O 0.670 0.363 0.265
Na has 6 S/O at 2.38–3.36 Å; Li has 3 or 4 S/O at 1.89–2.59 Å; In has 2 or 4 S/O at 2.06–2.65 Å; Cu has 1 or 2 S/O at 1.93–2.36 Å; Ag has 1 to 3 S/O at 2.27–3.02 Å; Sn has 6 O at 2.01–2.20 Å; In–Cu contacts of 2.59 Å; Cu–Cu contacts of 2.49–2.50 Å; Cu–Ag contacts of 2.44–2.62 Å; In–Ag contacts of 2.72 Å.
By those neighbours, the Na polyhedra share corners and edges with one another and form chains; no two Li share an anion; the In polyhedra share corners with one another and form isolated groups; the Cu polyhedra share corners with one another and form isolated groups; no two Ag share an anion; the Sn polyhedra share edges with one another and form sheets. All the bonds between cations and anions together form a three-dimensional network.

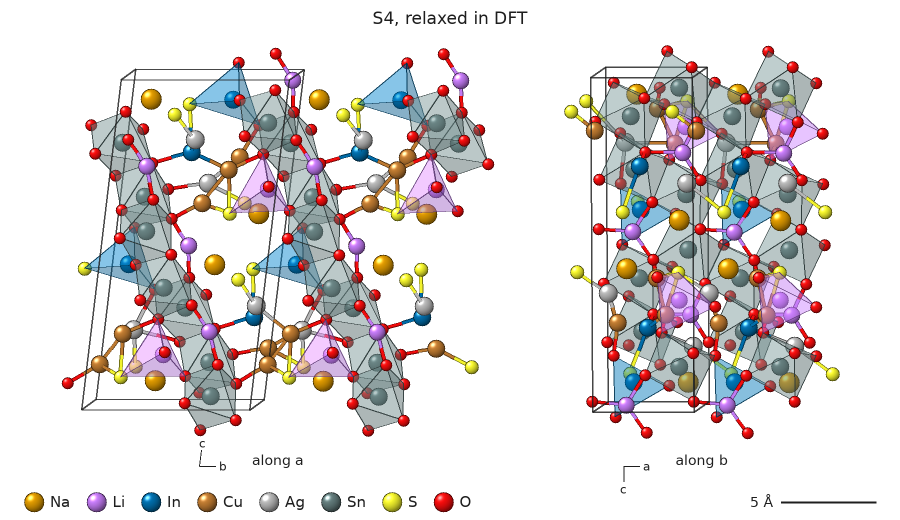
S4, relaxed in DFT, seen along a (left) and along b (right), with its conventional cell outlined. Polyhedra are drawn round Li, In and Sn where four to nine neighbours enclose it, and the bonds of Na are left out.

Volume 14.11 Å³/atom. Energy +4.2 meV/atom above DFT's lowest, where the learned potential had +4.0 above its own lowest of these.
On the final k-mesh, 4×3×2, the largest force is 0.064 eV/Å.
The gap is 0.69 eV, and the smallest direct one 0.75 eV.
The valence top lies at k = (0.000, 0.000, 0.000) in the calculated cell's axes, and is 42% Cu d, 13% In p, 10% O p, 7% Cu p and 7% Ag s. Its inverse masses along x, y and z are 1.78, 0.35 and 0.47 per electron mass.
The conduction bottom lies at k = (0.000, 0.333, 0.500) in the calculated cell's axes, and is 19% O p, 16% In s, 16% O s, 11% Sn s and 11% Cu d. Its inverse masses along x, y and z are 1.62, 0.60 and 1.36 per electron mass.
The relaxation and the bands in r²SCAN+rVV10 took 29804 s on 16 CPU cores (AMD EPYC).
In our DFT code, on that code's own k-mesh, r²SCAN without rVV10 gives a gap of 0.79 eV and the hybrid with 15.8% exact exchange 1.59 eV. That share is 1/ε∞, with ε∞ = 6.34 from r²SCAN's linear response for F1-1, since this one's own ε∞ wasn't calculated. Adding the shift gives 1.49 eV.
The density of states per eV and atom, smeared by 0.1 eV, against the energy in eV from the valence top. An orbital's share counts only what lies in the atoms' spheres. Energies with no states are left out. Columns: total, O p, Cu d, Ag d, Sn p.
-8.0: 0.29 0.11 0.00 0.00 0.00
-7.8: 0.11 0.04 0.00 0.00 0.00
-7.6: 0.06 0.02 0.00 0.00 0.00
-7.4: 0.16 0.05 0.00 0.00 0.01
-7.2: 0.17 0.05 0.00 0.01 0.01
-7.0: 0.19 0.06 0.00 0.01 0.01
-6.8: 0.18 0.08 0.00 0.00 0.02
-6.6: 0.41 0.19 0.01 0.01 0.05
-6.4: 0.44 0.21 0.01 0.01 0.05
-6.2: 0.38 0.18 0.01 0.01 0.04
-6.0: 0.44 0.20 0.01 0.02 0.04
-5.8: 0.49 0.22 0.01 0.04 0.04
-5.6: 0.47 0.19 0.01 0.06 0.03
-5.4: 0.54 0.17 0.02 0.11 0.03
-5.2: 0.69 0.17 0.02 0.23 0.02
-5.0: 0.82 0.19 0.03 0.29 0.02
-4.8: 0.86 0.22 0.04 0.29 0.02
-4.6: 0.86 0.26 0.04 0.26 0.02
-4.4: 0.93 0.30 0.06 0.26 0.02
-4.2: 0.99 0.34 0.06 0.28 0.02
-4.0: 0.92 0.38 0.06 0.18 0.02
-3.8: 0.89 0.39 0.07 0.12 0.01
-3.6: 0.93 0.44 0.08 0.09 0.01
-3.4: 0.92 0.45 0.08 0.08 0.01
-3.2: 0.91 0.45 0.09 0.06 0.01
-3.0: 1.07 0.51 0.12 0.07 0.01
-2.8: 0.98 0.46 0.14 0.06 0.00
-2.6: 0.74 0.29 0.20 0.04 0.00
-2.4: 0.71 0.14 0.39 0.04 0.00
-2.2: 0.59 0.05 0.40 0.04 0.00
-2.0: 0.64 0.04 0.49 0.03 0.00
-1.8: 0.78 0.04 0.63 0.03 0.00
-1.6: 0.57 0.04 0.44 0.02 0.00
-1.4: 0.51 0.04 0.37 0.02 0.00
-1.2: 0.28 0.02 0.19 0.01 0.00
-1.0: 0.30 0.02 0.17 0.01 0.00
-0.8: 0.32 0.02 0.16 0.01 0.00
-0.6: 0.18 0.01 0.09 0.01 0.00
-0.4: 0.12 0.01 0.04 0.01 0.00
-0.2: 0.14 0.01 0.04 0.01 0.00
0.0: 0.05 0.00 0.01 0.00 0.00
0.6: 0.01 0.00 0.00 0.00 0.00
0.8: 0.03 0.00 0.00 0.00 0.00
1.0: 0.05 0.01 0.00 0.00 0.00
1.2: 0.10 0.01 0.01 0.00 0.00
1.4: 0.12 0.01 0.01 0.00 0.00
1.6: 0.13 0.01 0.01 0.00 0.00
1.8: 0.18 0.02 0.02 0.00 0.00
2.0: 0.15 0.02 0.01 0.00 0.00
2.2: 0.16 0.02 0.01 0.00 0.00
2.4: 0.13 0.02 0.01 0.00 0.00
2.6: 0.19 0.02 0.01 0.01 0.00
2.8: 0.17 0.02 0.01 0.00 0.00
3.0: 0.19 0.02 0.01 0.01 0.00
3.2: 0.15 0.02 0.01 0.00 0.00
3.4: 0.23 0.05 0.01 0.00 0.00
3.6: 0.28 0.06 0.01 0.00 0.00
3.8: 0.26 0.05 0.01 0.00 0.00
4.0: 0.26 0.05 0.01 0.00 0.00
4.2: 0.27 0.05 0.01 0.00 0.00
4.4: 0.24 0.05 0.01 0.00 0.00
4.6: 0.22 0.04 0.01 0.00 0.01
4.8: 0.27 0.05 0.01 0.00 0.01
5.0: 0.25 0.04 0.01 0.00 0.01
5.2: 0.27 0.03 0.01 0.00 0.01
5.4: 0.27 0.03 0.01 0.00 0.01
5.6: 0.27 0.03 0.01 0.00 0.01
5.8: 0.27 0.03 0.01 0.00 0.02
6.0: 0.32 0.03 0.01 0.00 0.02
6.2: 0.32 0.03 0.01 0.00 0.02
6.4: 0.31 0.03 0.01 0.00 0.03
6.6: 0.35 0.03 0.01 0.00 0.03
6.8: 0.36 0.03 0.01 0.00 0.03
7.0: 0.36 0.03 0.01 0.00 0.03
7.2: 0.39 0.04 0.01 0.00 0.03
7.4: 0.41 0.04 0.01 0.01 0.04
7.6: 0.38 0.04 0.01 0.00 0.04
7.8: 0.36 0.04 0.01 0.00 0.04
8.0: 0.32 0.03 0.01 0.00 0.04
8.2: 0.32 0.04 0.01 0.00 0.04
8.4: 0.33 0.04 0.01 0.00 0.04
8.6: 0.30 0.04 0.01 0.00 0.04

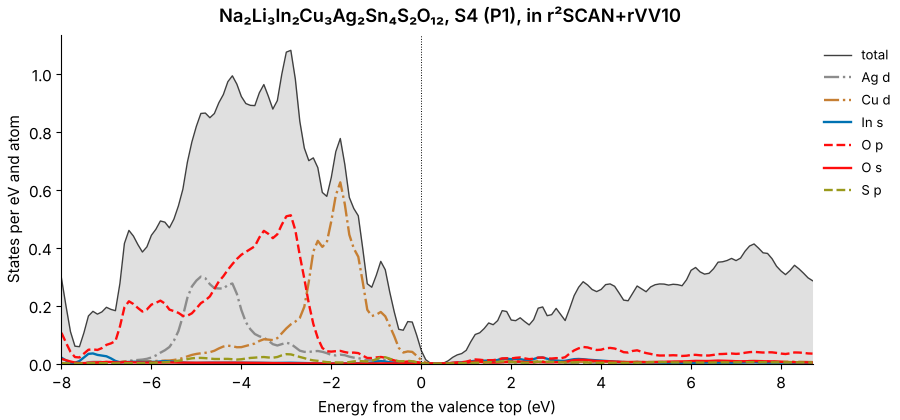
Density of states of S4, smeared by 0.1 eV. The gap on the k-mesh is 0.69 eV. The valence top has most weight on Cu d, and the conduction bottom on O p. No bands along a path were calculated for this cell of 60 atoms.

S5, an ordered state, has 60 atoms in the cell that was calculated.
Its relaxation, from the learned potential's structure, with the volume in Å³/atom, the pressure in GPa, the largest force in eV/Å and the energy in meV/atom above the last step's:
14.076 +1.27 0.338 +1.80
14.355 -0.06 0.336 +2.52
14.138 -0.02 0.060 +0.01
14.142 -0.05 0.077 -0.01
14.141 +0.09 0.106 -0.03
14.151 +0.03 0.085 0.00
14.161 +0.35 0.050 -0.03
14.424 -1.33 0.234 +2.25
14.197 -0.14 0.095 +0.04
14.182 -0.17 0.047 0.00
14.131 +0.11 0.086 0.00
The relaxation didn't finish. Its last structure:
P1; a 10.383, b 10.462, c 10.610, α 61.6, β 61.5, γ 62.5
Na 0.983 0.135 0.318
Na 0.213 0.874 0.025
Na 0.476 0.152 0.806
Na 0.714 0.871 0.529
Li 0.806 0.465 0.655
Li 0.714 0.327 0.558
Li 0.834 0.956 0.154
Li 0.308 0.467 0.158
Li 0.216 0.328 0.060
Li 0.334 0.954 0.654
In 0.603 0.529 0.055
In 0.682 0.841 0.025
In 0.099 0.531 0.558
In 0.180 0.841 0.526
Cu 0.625 0.443 0.324
Cu 0.703 0.241 0.216
Cu 0.900 0.315 0.935
Cu 0.145 0.440 0.811
Cu 0.178 0.234 0.736
Cu 0.373 0.490 0.569
Ag 0.886 0.437 0.091
Ag 0.367 0.640 0.281
Ag 0.389 0.318 0.465
Ag 0.865 0.626 0.791
Sn 0.106 0.249 0.442
Sn 0.939 0.073 0.771
Sn 0.596 0.732 0.431
Sn 0.934 0.578 0.274
Sn 0.606 0.248 0.943
Sn 0.438 0.074 0.270
Sn 0.095 0.731 0.932
Sn 0.435 0.576 0.776
S 0.591 0.811 0.870
S 0.665 0.180 0.461
S 0.092 0.810 0.367
S 0.136 0.191 0.976
O 0.318 0.275 0.321
O 0.994 0.463 0.473
O 0.148 0.127 0.649
O 0.216 0.051 0.380
O 0.042 0.366 0.247
O 0.912 0.186 0.564
O 0.803 0.775 0.322
O 0.486 0.940 0.466
O 0.130 0.636 0.137
O 0.888 0.677 0.062
O 0.533 0.860 0.236
O 0.719 0.530 0.385
O 0.821 0.275 0.825
O 0.493 0.462 0.975
O 0.647 0.130 0.150
O 0.717 0.052 0.880
O 0.546 0.366 0.747
O 0.413 0.183 0.062
O 0.303 0.774 0.821
O 0.989 0.940 0.965
O 0.629 0.638 0.637
O 0.388 0.674 0.563
O 0.032 0.859 0.736
O 0.221 0.528 0.884
Na has 6 S/O at 2.38–3.33 Å; Li has 3 or 4 S/O at 1.89–2.56 Å; In has 2 or 4 S/O at 2.06–2.64 Å; Cu has 1 or 2 S/O at 1.94–2.36 Å; Ag has 1 to 3 S/O at 2.26–2.94 Å; Sn has 6 O at 2.02–2.19 Å; Cu–Ag contacts of 2.43–2.61 Å; In–Cu contacts of 2.59 Å; Cu–Cu contacts of 2.46 Å; In–Ag contacts of 2.72 Å.
By those neighbours, the Na polyhedra share corners and edges with one another and form chains; no two Li share an anion; the In polyhedra share corners with one another and form isolated groups; the Cu polyhedra share corners with one another and form isolated groups; no two Ag share an anion; the Sn polyhedra share edges with one another and form sheets. All the bonds between cations and anions together form a three-dimensional network.

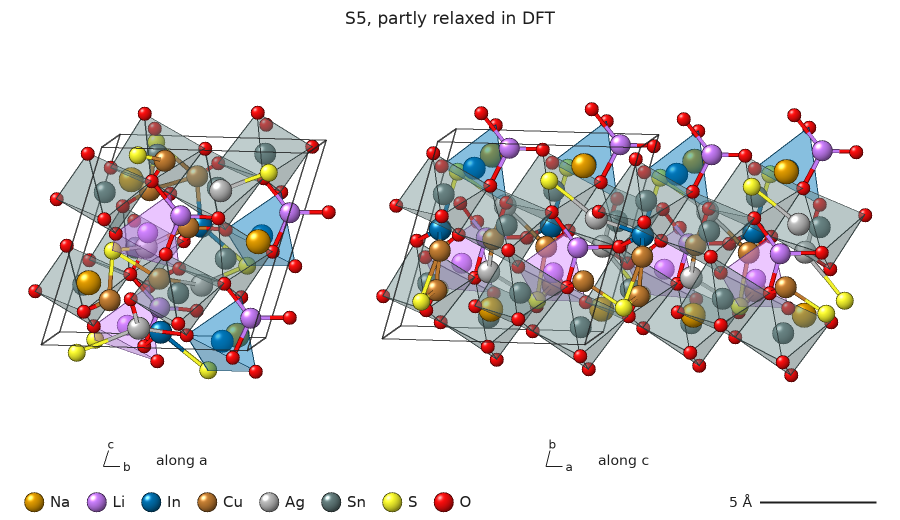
S5, partly relaxed in DFT, seen along a (left) and along c (right), with its conventional cell outlined. Polyhedra are drawn round Li, In and Sn where four to nine neighbours enclose it, and the bonds of Na are left out.

Volume 14.14 Å³/atom. Energy +4.2 meV/atom above DFT's lowest, where the learned potential had +4.0 above its own lowest of these.
On the final k-mesh, 3×3×3, the largest force is 0.028 eV/Å.
The gap is 0.70 eV, and the smallest direct one 0.75 eV.
The valence top lies at k = (0.000, 0.000, 0.000) in the calculated cell's axes, and is 40% Cu d, 12% In p, 11% O p, 9% Cu p and 7% Ag s. Its inverse masses along x, y and z are 0.68, 0.93 and 0.82 per electron mass.
The conduction bottom lies at k = (0.333, 0.333, 0.333) in the calculated cell's axes, and is 19% O p, 16% In s, 16% O s, 12% Sn s and 11% Cu d. Its inverse masses along x, y and z are 1.02, 1.56 and 1.43 per electron mass.
The relaxation and the bands in r²SCAN+rVV10 took 28547 s on 16 CPU cores (Intel(R) Xeon(R) Processor).
In our DFT code, on that code's own k-mesh, r²SCAN without rVV10 gives a gap of 0.66 eV and the hybrid with 15.8% exact exchange 1.44 eV. That share is 1/ε∞, with ε∞ = 6.34 from r²SCAN's linear response for F1-1, since this one's own ε∞ wasn't calculated. Adding the shift gives 1.47 eV.
The density of states per eV and atom, smeared by 0.1 eV, against the energy in eV from the valence top. An orbital's share counts only what lies in the atoms' spheres. Energies with no states are left out. Columns: total, O p, Cu d, Ag d, Sn s, Sn p.
-8.0: 0.34 0.12 0.00 0.00 0.06 0.00
-7.8: 0.12 0.04 0.00 0.00 0.02 0.00
-7.6: 0.03 0.01 0.00 0.00 0.00 0.00
-7.4: 0.17 0.05 0.00 0.00 0.00 0.01
-7.2: 0.16 0.04 0.00 0.01 0.01 0.01
-7.0: 0.19 0.06 0.00 0.01 0.01 0.01
-6.8: 0.17 0.07 0.00 0.00 0.00 0.02
-6.6: 0.39 0.18 0.01 0.01 0.00 0.05
-6.4: 0.46 0.21 0.01 0.01 0.00 0.06
-6.2: 0.39 0.18 0.01 0.01 0.00 0.04
-6.0: 0.44 0.20 0.01 0.02 0.00 0.04
-5.8: 0.48 0.21 0.01 0.03 0.00 0.04
-5.6: 0.46 0.18 0.01 0.05 0.00 0.03
-5.4: 0.55 0.18 0.02 0.11 0.00 0.03
-5.2: 0.69 0.18 0.03 0.21 0.00 0.03
-5.0: 0.80 0.18 0.03 0.27 0.00 0.02
-4.8: 0.85 0.21 0.04 0.29 0.00 0.02
-4.6: 0.87 0.25 0.04 0.27 0.00 0.02
-4.4: 0.93 0.29 0.06 0.27 0.00 0.02
-4.2: 0.97 0.33 0.06 0.27 0.00 0.02
-4.0: 0.93 0.37 0.06 0.19 0.00 0.02
-3.8: 0.90 0.40 0.07 0.12 0.00 0.01
-3.6: 0.91 0.43 0.07 0.09 0.00 0.01
-3.4: 0.92 0.44 0.08 0.08 0.00 0.01
-3.2: 0.91 0.44 0.09 0.07 0.00 0.01
-3.0: 1.06 0.50 0.13 0.07 0.00 0.01
-2.8: 1.05 0.49 0.17 0.06 0.00 0.00
-2.6: 0.81 0.32 0.21 0.05 0.00 0.00
-2.4: 0.69 0.14 0.37 0.04 0.00 0.00
-2.2: 0.59 0.06 0.39 0.05 0.00 0.00
-2.0: 0.65 0.04 0.49 0.04 0.00 0.00
-1.8: 0.77 0.05 0.61 0.03 0.00 0.00
-1.6: 0.67 0.04 0.51 0.03 0.00 0.00
-1.4: 0.40 0.03 0.29 0.01 0.00 0.00
-1.2: 0.31 0.02 0.20 0.01 0.00 0.00
-1.0: 0.29 0.02 0.16 0.01 0.00 0.00
-0.8: 0.31 0.02 0.16 0.01 0.00 0.00
-0.6: 0.19 0.01 0.10 0.01 0.00 0.00
-0.4: 0.12 0.01 0.04 0.01 0.00 0.00
-0.2: 0.09 0.00 0.02 0.00 0.00 0.00
0.0: 0.08 0.00 0.02 0.00 0.00 0.00
0.6: 0.01 0.00 0.00 0.00 0.00 0.00
0.8: 0.03 0.00 0.00 0.00 0.00 0.00
1.0: 0.08 0.01 0.01 0.00 0.00 0.00
1.2: 0.06 0.01 0.00 0.00 0.00 0.00
1.4: 0.13 0.01 0.01 0.00 0.00 0.00
1.6: 0.16 0.02 0.01 0.00 0.00 0.00
1.8: 0.17 0.02 0.01 0.00 0.00 0.00
2.0: 0.14 0.02 0.01 0.00 0.00 0.00
2.2: 0.14 0.02 0.01 0.00 0.00 0.00
2.4: 0.16 0.02 0.01 0.00 0.00 0.00
2.6: 0.19 0.02 0.01 0.01 0.00 0.00
2.8: 0.16 0.02 0.01 0.00 0.00 0.00
3.0: 0.21 0.02 0.01 0.01 0.01 0.00
3.2: 0.13 0.02 0.01 0.00 0.01 0.00
3.4: 0.22 0.04 0.01 0.00 0.02 0.00
3.6: 0.28 0.06 0.01 0.00 0.03 0.00
3.8: 0.26 0.05 0.01 0.00 0.03 0.00
4.0: 0.24 0.05 0.01 0.00 0.03 0.00
4.2: 0.28 0.06 0.01 0.00 0.04 0.00
4.4: 0.27 0.05 0.01 0.00 0.04 0.00
4.6: 0.22 0.04 0.00 0.00 0.02 0.01
4.8: 0.26 0.05 0.01 0.00 0.03 0.01
5.0: 0.27 0.04 0.01 0.00 0.02 0.01
5.2: 0.25 0.03 0.01 0.00 0.01 0.01
5.4: 0.23 0.02 0.00 0.00 0.01 0.01
5.6: 0.30 0.03 0.01 0.00 0.01 0.01
5.8: 0.29 0.03 0.01 0.00 0.01 0.02
6.0: 0.31 0.03 0.01 0.00 0.01 0.02
6.2: 0.34 0.03 0.01 0.00 0.01 0.02
6.4: 0.33 0.03 0.01 0.00 0.00 0.03
6.6: 0.35 0.03 0.01 0.00 0.00 0.03
6.8: 0.34 0.03 0.01 0.00 0.00 0.03
7.0: 0.37 0.04 0.01 0.00 0.00 0.03
7.2: 0.39 0.04 0.01 0.00 0.00 0.03
7.4: 0.37 0.04 0.01 0.00 0.00 0.04
7.6: 0.38 0.04 0.01 0.00 0.00 0.04
7.8: 0.36 0.04 0.01 0.00 0.00 0.04
8.0: 0.34 0.04 0.01 0.00 0.00 0.04
8.2: 0.33 0.04 0.01 0.00 0.00 0.04
8.4: 0.32 0.04 0.01 0.00 0.00 0.04
8.6: 0.32 0.04 0.01 0.00 0.00 0.04
8.8: 0.29 0.03 0.00 0.00 0.00 0.04

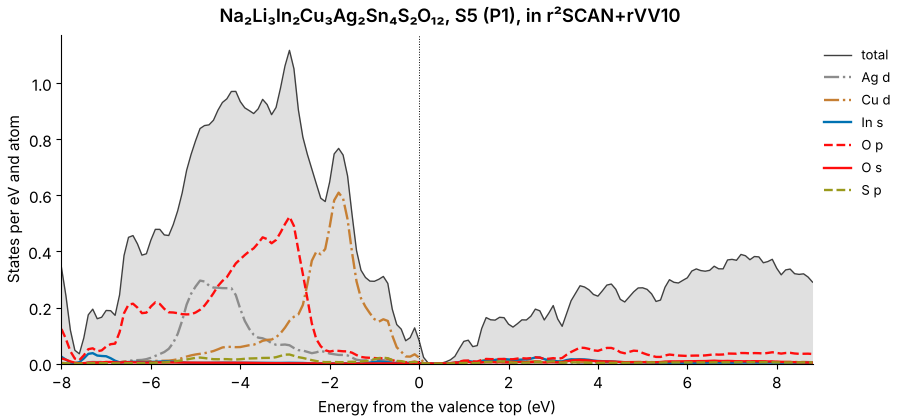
Density of states of S5, smeared by 0.1 eV. The gap on the k-mesh is 0.70 eV. The valence top has most weight on Cu d, and the conduction bottom on O p. No bands along a path were calculated for this cell of 60 atoms.

S7, an ordered state, has 60 atoms in the cell that was calculated.
Its relaxation, from the learned potential's structure, with the volume in Å³/atom, the pressure in GPa, the largest force in eV/Å and the energy in meV/atom above the last step's:
14.036 +1.29 0.338 +1.86
14.313 -0.04 0.333 +2.66
14.082 -0.03 0.307 +0.53
14.083 -0.16 0.200 +0.31
14.069 +0.08 0.072 +0.04
14.093 -0.03 0.114 +0.08
14.078 +0.08 0.049 0.00
14.101 -0.14 0.064 +0.05
14.083 +0.03 0.025 0.00
Relaxed:
P1; a 8.987, b 9.371, c 10.722, α 90.1, β 92.0, γ 110.5
Na 0.558 0.847 0.665
Na 0.886 0.120 0.407
Na 0.553 0.856 0.178
Na 0.883 0.123 0.900
Li 0.073 0.536 0.422
Li 0.399 0.673 0.919
Li 0.057 0.049 0.153
Li 0.072 0.533 0.921
Li 0.400 0.669 0.423
Li 0.052 0.042 0.656
In 0.808 0.457 0.228
In 0.450 0.157 0.670
In 0.812 0.465 0.724
In 0.446 0.154 0.169
Cu 0.602 0.551 0.832
Cu 0.844 0.676 0.995
Cu 0.583 0.521 0.593
Cu 0.606 0.548 0.352
Cu 0.836 0.752 0.753
Cu 0.835 0.667 0.527
Ag 0.826 0.759 0.236
Ag 0.719 0.366 0.959
Ag 0.583 0.551 0.097
Ag 0.723 0.359 0.463
Sn 0.199 0.750 0.165
Sn 0.215 0.925 0.413
Sn 0.238 0.266 0.914
Sn 0.210 0.421 0.167
Sn 0.196 0.749 0.664
Sn 0.212 0.923 0.911
Sn 0.242 0.268 0.415
Sn 0.214 0.423 0.667
S 0.724 0.180 0.137
S 0.696 0.807 0.906
S 0.728 0.181 0.642
S 0.695 0.802 0.430
O 0.075 0.721 0.997
O 0.066 0.536 0.236
O 0.086 0.884 0.244
O 0.349 0.946 0.579
O 0.337 0.634 0.597
O 0.334 0.812 0.822
O 0.098 0.225 0.256
O 0.110 0.062 0.487
O 0.092 0.360 0.999
O 0.383 0.332 0.585
O 0.369 0.137 0.849
O 0.364 0.469 0.830
O 0.070 0.724 0.497
O 0.069 0.535 0.737
O 0.068 0.868 0.746
O 0.350 0.944 0.077
O 0.339 0.632 0.098
O 0.337 0.810 0.324
O 0.102 0.224 0.753
O 0.102 0.058 0.983
O 0.096 0.362 0.500
O 0.368 0.319 0.085
O 0.374 0.140 0.351
O 0.365 0.469 0.329
Na has 6 S/O at 2.36–3.34 Å; Li has 3 or 4 S/O at 1.88–2.53 Å; In has 2 or 4 S/O at 2.06–2.64 Å; Cu has 1 or 2 S/O at 1.97–2.37 Å; Ag has 1 to 3 S/O at 2.22–3.07 Å (uncounted ones from 3.14); Sn has 6 O at 2.02–2.19 Å; Cu–Cu contacts of 2.34–2.46 Å; In–Cu contacts of 2.60 Å; Cu–Ag contacts of 2.51–2.62 Å; Ag–Ag contacts of 2.75 Å; In–Ag contacts of 2.72 Å.
By those neighbours, the Na polyhedra share corners and edges with one another and form chains; no two Li share an anion; the In polyhedra share corners with one another and form isolated groups; the Cu polyhedra share corners with one another and form isolated groups; no two Ag share an anion; the Sn polyhedra share edges with one another and form sheets. All the bonds between cations and anions together form a three-dimensional network.

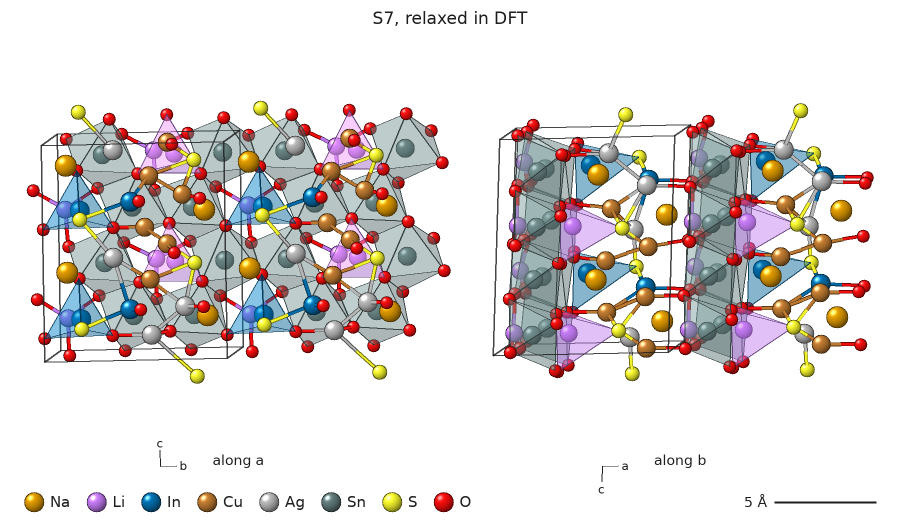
S7, relaxed in DFT, seen along a (left) and along b (right), with its conventional cell outlined. Polyhedra are drawn round Li, In and Sn where four to nine neighbours enclose it, and the bonds of Na are left out.

Volume 14.08 Å³/atom. Energy +3.8 meV/atom above DFT's lowest, where the learned potential had +4.8 above its own lowest of these.
On the final k-mesh, 3×3×2, the largest force is 0.033 eV/Å.
The gap is 0.79 eV, and the smallest direct one 0.83 eV.
The valence top lies at k = (0.000, 0.000, 0.000) in the calculated cell's axes, and is 40% Cu d, 12% In p, 10% Cu p, 10% O p and 8% Ag s. Its inverse masses along x, y and z are 0.24, 0.59 and 1.21 per electron mass.
The conduction bottom lies at k = (0.333, 0.000, 0.000) in the calculated cell's axes, and is 19% O p, 17% In s, 16% O s, 12% Sn s and 10% Cu d. Its inverse masses along x, y and z are 0.60, 1.63 and 1.71 per electron mass.
The relaxation and the bands in r²SCAN+rVV10 took 22935 s on 16 CPU cores (AMD EPYC).
In our DFT code, on that code's own k-mesh, r²SCAN without rVV10 gives a gap of 0.76 eV and the hybrid with 15.8% exact exchange 1.53 eV. That share is 1/ε∞, with ε∞ = 6.34 from r²SCAN's linear response for F1-1, since this one's own ε∞ wasn't calculated. Adding the shift gives 1.56 eV.
The density of states per eV and atom, smeared by 0.1 eV, against the energy in eV from the valence top. An orbital's share counts only what lies in the atoms' spheres. Energies with no states are left out. Columns: total, O p, Cu d, Ag d, Sn s, Sn p.
-8.0: 0.36 0.13 0.00 0.00 0.06 0.00
-7.8: 0.20 0.07 0.00 0.00 0.03 0.00
-7.6: 0.06 0.02 0.00 0.00 0.01 0.00
-7.4: 0.12 0.04 0.00 0.00 0.00 0.01
-7.2: 0.17 0.04 0.00 0.01 0.01 0.01
-7.0: 0.17 0.05 0.00 0.01 0.01 0.01
-6.8: 0.18 0.07 0.00 0.01 0.01 0.01
-6.6: 0.23 0.11 0.00 0.01 0.00 0.03
-6.4: 0.46 0.21 0.01 0.01 0.00 0.06
-6.2: 0.44 0.20 0.01 0.02 0.00 0.05
-6.0: 0.41 0.18 0.01 0.02 0.00 0.04
-5.8: 0.48 0.21 0.01 0.03 0.00 0.04
-5.6: 0.48 0.20 0.01 0.05 0.00 0.04
-5.4: 0.50 0.18 0.01 0.08 0.00 0.03
-5.2: 0.63 0.18 0.02 0.17 0.00 0.03
-5.0: 0.79 0.17 0.03 0.28 0.00 0.02
-4.8: 0.81 0.21 0.03 0.27 0.00 0.03
-4.6: 0.88 0.24 0.04 0.30 0.00 0.02
-4.4: 0.88 0.27 0.04 0.28 0.00 0.02
-4.2: 0.91 0.32 0.05 0.23 0.00 0.02
-4.0: 0.94 0.36 0.06 0.21 0.00 0.02
-3.8: 0.94 0.38 0.07 0.16 0.00 0.01
-3.6: 0.93 0.40 0.08 0.12 0.00 0.01
-3.4: 0.90 0.42 0.08 0.08 0.00 0.01
-3.2: 0.89 0.44 0.09 0.07 0.00 0.01
-3.0: 1.00 0.49 0.11 0.06 0.00 0.01
-2.8: 1.10 0.53 0.17 0.05 0.00 0.01
-2.6: 1.02 0.41 0.25 0.06 0.00 0.00
-2.4: 0.88 0.25 0.35 0.06 0.00 0.00
-2.2: 0.51 0.08 0.29 0.04 0.00 0.00
-2.0: 0.43 0.04 0.31 0.02 0.00 0.00
-1.8: 0.65 0.03 0.51 0.02 0.00 0.00
-1.6: 0.75 0.04 0.59 0.03 0.00 0.00
-1.4: 0.53 0.03 0.41 0.02 0.00 0.00
-1.2: 0.36 0.02 0.27 0.01 0.00 0.00
-1.0: 0.33 0.02 0.21 0.01 0.00 0.00
-0.8: 0.32 0.02 0.17 0.01 0.00 0.00
-0.6: 0.28 0.02 0.15 0.01 0.00 0.00
-0.4: 0.12 0.01 0.06 0.00 0.00 0.00
-0.2: 0.17 0.01 0.05 0.01 0.00 0.00
0.0: 0.08 0.00 0.02 0.00 0.00 0.00
0.8: 0.02 0.00 0.00 0.00 0.00 0.00
1.0: 0.04 0.00 0.00 0.00 0.00 0.00
1.2: 0.08 0.01 0.01 0.00 0.00 0.00
1.4: 0.16 0.02 0.01 0.00 0.00 0.00
1.6: 0.11 0.01 0.01 0.00 0.00 0.00
1.8: 0.17 0.02 0.01 0.00 0.00 0.00
2.0: 0.15 0.02 0.01 0.00 0.00 0.00
2.2: 0.14 0.02 0.01 0.00 0.00 0.00
2.4: 0.16 0.02 0.01 0.00 0.00 0.00
2.6: 0.14 0.02 0.01 0.00 0.00 0.00
2.8: 0.16 0.02 0.01 0.00 0.00 0.00
3.0: 0.17 0.02 0.01 0.00 0.00 0.00
3.2: 0.18 0.02 0.01 0.00 0.01 0.00
3.4: 0.18 0.03 0.01 0.00 0.02 0.00
3.6: 0.27 0.05 0.01 0.00 0.03 0.00
3.8: 0.27 0.05 0.01 0.00 0.03 0.00
4.0: 0.27 0.05 0.01 0.00 0.03 0.00
4.2: 0.26 0.05 0.01 0.00 0.04 0.00
4.4: 0.26 0.05 0.01 0.00 0.04 0.00
4.6: 0.22 0.04 0.01 0.00 0.03 0.00
4.8: 0.25 0.04 0.01 0.00 0.03 0.01
5.0: 0.27 0.04 0.01 0.00 0.02 0.01
5.2: 0.27 0.03 0.01 0.00 0.02 0.01
5.4: 0.24 0.03 0.00 0.00 0.01 0.01
5.6: 0.27 0.03 0.01 0.00 0.01 0.01
5.8: 0.25 0.03 0.00 0.00 0.01 0.01
6.0: 0.29 0.03 0.01 0.00 0.01 0.02
6.2: 0.34 0.03 0.01 0.00 0.01 0.02
6.4: 0.29 0.03 0.01 0.00 0.00 0.03
6.6: 0.34 0.03 0.01 0.00 0.00 0.03
6.8: 0.34 0.03 0.01 0.00 0.00 0.03
7.0: 0.36 0.03 0.01 0.00 0.00 0.03
7.2: 0.36 0.04 0.01 0.00 0.00 0.03
7.4: 0.41 0.04 0.01 0.01 0.00 0.04
7.6: 0.40 0.04 0.01 0.01 0.00 0.04
7.8: 0.36 0.04 0.01 0.00 0.00 0.04
8.0: 0.39 0.04 0.01 0.00 0.00 0.05
8.2: 0.33 0.04 0.01 0.00 0.00 0.04
8.4: 0.32 0.04 0.01 0.00 0.00 0.04
8.6: 0.33 0.04 0.01 0.00 0.00 0.04
8.8: 0.30 0.04 0.01 0.00 0.00 0.04

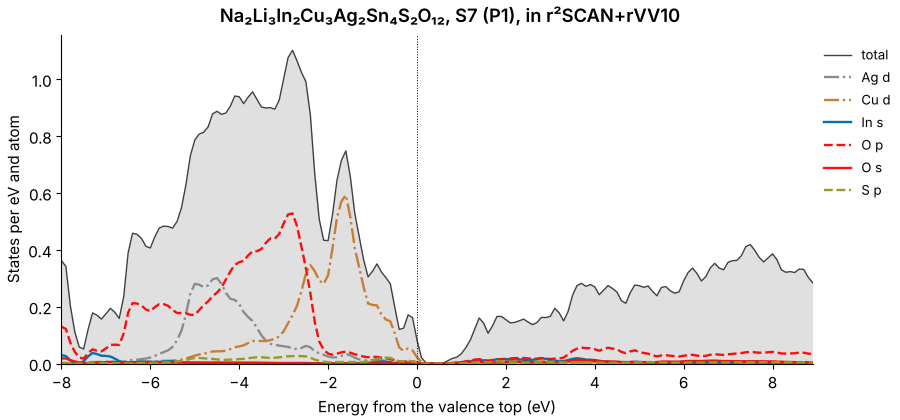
Density of states of S7, smeared by 0.1 eV. The gap on the k-mesh is 0.79 eV. The valence top has most weight on Cu d, and the conduction bottom on O p. No bands along a path were calculated for this cell of 60 atoms.

S8, an ordered state, has 60 atoms in the cell that was calculated.
Its relaxation, from the learned potential's structure, with the volume in Å³/atom, the pressure in GPa, the largest force in eV/Å and the energy in meV/atom above the last step's:
14.024 +1.27 0.344 +1.83
14.300 -0.08 0.348 +2.52
14.077 +0.04 0.081 +0.09
14.123 -0.31 0.240 +0.44
14.099 -0.06 0.045 +0.02
14.102 -0.06 0.174 +0.10
14.092 -0.08 0.020 0.00
Relaxed:
P1; a 9.001, b 9.382, c 10.717, α 90.1, β 92.1, γ 110.8
Na 0.549 0.848 0.668
Na 0.887 0.121 0.403
Na 0.557 0.860 0.175
Na 0.881 0.121 0.904
Li 0.078 0.535 0.422
Li 0.398 0.673 0.921
Li 0.052 0.041 0.155
Li 0.072 0.534 0.920
Li 0.402 0.673 0.422
Li 0.056 0.047 0.655
In 0.812 0.468 0.229
In 0.446 0.155 0.670
In 0.807 0.453 0.728
In 0.446 0.158 0.169
Cu 0.600 0.546 0.839
Cu 0.834 0.753 0.255
Cu 0.847 0.685 0.009
Cu 0.587 0.517 0.594
Cu 0.602 0.547 0.349
Cu 0.833 0.654 0.500
Ag 0.720 0.369 0.965
Ag 0.816 0.751 0.724
Ag 0.586 0.562 0.102
Ag 0.716 0.351 0.459
Sn 0.197 0.748 0.165
Sn 0.210 0.923 0.412
Sn 0.238 0.266 0.915
Sn 0.210 0.420 0.167
Sn 0.195 0.750 0.664
Sn 0.214 0.925 0.912
Sn 0.241 0.267 0.415
Sn 0.214 0.424 0.667
S 0.725 0.186 0.143
S 0.692 0.803 0.920
S 0.723 0.174 0.639
S 0.701 0.806 0.413
O 0.075 0.722 0.996
O 0.068 0.535 0.237
O 0.067 0.867 0.246
O 0.348 0.945 0.578
O 0.335 0.634 0.596
O 0.335 0.812 0.823
O 0.099 0.222 0.255
O 0.107 0.061 0.486
O 0.091 0.360 0.999
O 0.382 0.331 0.585
O 0.371 0.140 0.851
O 0.362 0.471 0.831
O 0.070 0.721 0.497
O 0.064 0.535 0.736
O 0.080 0.880 0.745
O 0.347 0.946 0.080
O 0.338 0.632 0.099
O 0.334 0.812 0.324
O 0.100 0.226 0.753
O 0.103 0.058 0.984
O 0.095 0.359 0.500
O 0.370 0.323 0.085
O 0.369 0.137 0.350
O 0.364 0.469 0.330
Na has 6 S/O at 2.34–3.25 Å; Li has 3 or 4 S/O at 1.88–2.54 Å; In has 2 or 4 S/O at 2.07–2.63 Å; Cu has 1 or 2 S/O at 1.96–2.41 Å; Ag has 1 to 3 S/O at 2.26–2.91 Å; Sn has 6 O at 2.02–2.20 Å; Cu–Ag contacts of 2.47–2.59 Å; Cu–Cu contacts of 2.39–2.49 Å.
By those neighbours, the Na polyhedra share corners and edges with one another and form chains; no two Li share an anion; the In polyhedra share corners with one another and form isolated groups; the Cu polyhedra share corners with one another and form isolated groups; the Ag polyhedra share corners with one another and form isolated groups; the Sn polyhedra share edges with one another and form sheets. All the bonds between cations and anions together form a three-dimensional network.

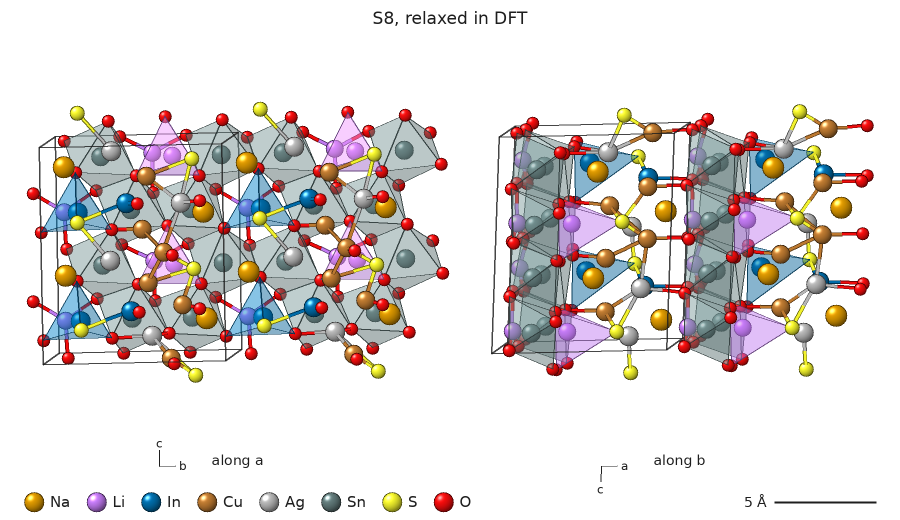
S8, relaxed in DFT, seen along a (left) and along b (right), with its conventional cell outlined. Polyhedra are drawn round Li, In and Sn where four to nine neighbours enclose it, and the bonds of Na are left out.

Volume 14.09 Å³/atom. Energy +4.0 meV/atom above DFT's lowest, where the learned potential had +4.9 above its own lowest of these.
On the final k-mesh, 3×3×2, the largest force is 0.039 eV/Å.
The gap is 0.75 eV, and the smallest direct one 0.78 eV.
The valence top lies at k = (0.000, 0.000, 0.000) in the calculated cell's axes, and is 43% Cu d, 12% In p, 10% Cu p, 9% O p and 8% Ag s. Its inverse masses along x, y and z are 0.20, 0.53 and 1.06 per electron mass.
The conduction bottom lies at k = (0.333, 0.000, 0.000) in the calculated cell's axes, and is 19% O p, 18% In s, 16% O s, 12% Sn s and 10% Cu d. Its inverse masses along x, y and z are 0.59, 1.62 and 1.69 per electron mass.
The relaxation and the bands in r²SCAN+rVV10 took 21954 s on 16 CPU cores (AMD EPYC).
In our DFT code, on that code's own k-mesh, r²SCAN without rVV10 gives a gap of 0.73 eV and the hybrid with 15.8% exact exchange 1.50 eV. That share is 1/ε∞, with ε∞ = 6.34 from r²SCAN's linear response for F1-1, since this one's own ε∞ wasn't calculated. Adding the shift gives 1.53 eV.
The density of states per eV and atom, smeared by 0.1 eV, against the energy in eV from the valence top. An orbital's share counts only what lies in the atoms' spheres. Energies with no states are left out. Columns: total, O p, Cu d, Ag d, Sn s, Sn p.
-8.0: 0.37 0.13 0.00 0.00 0.06 0.00
-7.8: 0.17 0.06 0.00 0.00 0.03 0.00
-7.6: 0.05 0.02 0.00 0.00 0.01 0.00
-7.4: 0.14 0.04 0.00 0.00 0.00 0.01
-7.2: 0.17 0.04 0.00 0.01 0.01 0.01
-7.0: 0.18 0.06 0.00 0.01 0.01 0.01
-6.8: 0.17 0.06 0.00 0.00 0.01 0.01
-6.6: 0.27 0.12 0.00 0.01 0.00 0.03
-6.4: 0.47 0.22 0.01 0.01 0.00 0.06
-6.2: 0.42 0.20 0.01 0.01 0.00 0.05
-6.0: 0.42 0.19 0.01 0.02 0.00 0.04
-5.8: 0.48 0.21 0.01 0.03 0.00 0.04
-5.6: 0.49 0.20 0.01 0.05 0.00 0.04
-5.4: 0.51 0.18 0.01 0.09 0.00 0.03
-5.2: 0.65 0.18 0.02 0.18 0.00 0.03
-5.0: 0.76 0.17 0.03 0.26 0.00 0.02
-4.8: 0.84 0.20 0.04 0.31 0.00 0.02
-4.6: 0.93 0.24 0.05 0.34 0.00 0.02
-4.4: 0.98 0.29 0.06 0.32 0.00 0.02
-4.2: 0.97 0.33 0.06 0.26 0.00 0.02
-4.0: 0.89 0.36 0.05 0.18 0.00 0.02
-3.8: 0.87 0.39 0.06 0.11 0.00 0.01
-3.6: 0.81 0.38 0.06 0.08 0.00 0.01
-3.4: 0.89 0.44 0.07 0.06 0.00 0.01
-3.2: 0.90 0.44 0.09 0.06 0.00 0.01
-3.0: 1.04 0.50 0.12 0.06 0.00 0.01
-2.8: 1.10 0.52 0.17 0.06 0.00 0.00
-2.6: 0.98 0.40 0.23 0.06 0.00 0.00
-2.4: 0.75 0.20 0.32 0.04 0.00 0.00
-2.2: 0.51 0.06 0.32 0.04 0.00 0.00
-2.0: 0.62 0.05 0.45 0.04 0.00 0.00
-1.8: 0.63 0.03 0.50 0.03 0.00 0.00
-1.6: 0.66 0.04 0.53 0.03 0.00 0.00
-1.4: 0.47 0.03 0.36 0.02 0.00 0.00
-1.2: 0.34 0.02 0.25 0.01 0.00 0.00
-1.0: 0.36 0.03 0.24 0.01 0.00 0.00
-0.8: 0.39 0.02 0.20 0.02 0.00 0.00
-0.6: 0.27 0.02 0.14 0.01 0.00 0.00
-0.4: 0.12 0.01 0.05 0.00 0.00 0.00
-0.2: 0.11 0.01 0.03 0.00 0.00 0.00
0.0: 0.09 0.00 0.03 0.00 0.00 0.00
0.8: 0.02 0.00 0.00 0.00 0.00 0.00
1.0: 0.04 0.01 0.00 0.00 0.00 0.00
1.2: 0.08 0.01 0.01 0.00 0.00 0.00
1.4: 0.15 0.01 0.01 0.00 0.00 0.00
1.6: 0.13 0.01 0.01 0.00 0.00 0.00
1.8: 0.17 0.01 0.01 0.00 0.00 0.00
2.0: 0.16 0.02 0.01 0.00 0.00 0.00
2.2: 0.13 0.02 0.01 0.00 0.00 0.00
2.4: 0.15 0.02 0.01 0.00 0.00 0.00
2.6: 0.16 0.02 0.01 0.00 0.00 0.00
2.8: 0.17 0.02 0.01 0.00 0.00 0.00
3.0: 0.17 0.02 0.01 0.00 0.00 0.00
3.2: 0.16 0.02 0.01 0.00 0.01 0.00
3.4: 0.21 0.04 0.01 0.00 0.02 0.00
3.6: 0.28 0.05 0.01 0.00 0.03 0.00
3.8: 0.27 0.05 0.01 0.00 0.03 0.00
4.0: 0.26 0.05 0.01 0.00 0.03 0.00
4.2: 0.28 0.05 0.01 0.00 0.04 0.00
4.4: 0.25 0.05 0.01 0.00 0.04 0.00
4.6: 0.22 0.04 0.01 0.00 0.03 0.00
4.8: 0.26 0.05 0.01 0.00 0.03 0.01
5.0: 0.27 0.04 0.01 0.00 0.02 0.01
5.2: 0.27 0.03 0.01 0.00 0.02 0.01
5.4: 0.25 0.03 0.00 0.00 0.01 0.01
5.6: 0.26 0.03 0.00 0.00 0.01 0.01
5.8: 0.25 0.03 0.00 0.00 0.01 0.01
6.0: 0.30 0.03 0.01 0.00 0.01 0.02
6.2: 0.34 0.03 0.01 0.00 0.01 0.02
6.4: 0.28 0.02 0.01 0.00 0.00 0.03
6.6: 0.34 0.03 0.01 0.00 0.00 0.03
6.8: 0.33 0.03 0.01 0.00 0.00 0.03
7.0: 0.36 0.03 0.01 0.00 0.00 0.03
7.2: 0.37 0.04 0.01 0.00 0.00 0.03
7.4: 0.42 0.04 0.01 0.01 0.00 0.04
7.6: 0.40 0.04 0.01 0.01 0.00 0.04
7.8: 0.35 0.04 0.01 0.00 0.00 0.04
8.0: 0.38 0.04 0.01 0.00 0.00 0.04
8.2: 0.32 0.03 0.01 0.00 0.00 0.04
8.4: 0.32 0.04 0.01 0.00 0.00 0.04
8.6: 0.34 0.04 0.01 0.00 0.00 0.04
8.8: 0.28 0.03 0.01 0.00 0.00 0.04

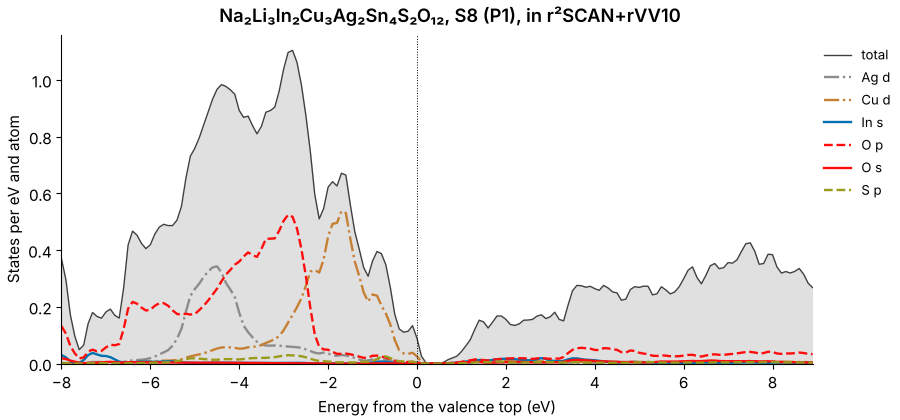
Density of states of S8, smeared by 0.1 eV. The gap on the k-mesh is 0.75 eV. The valence top has most weight on Cu d, and the conduction bottom on O p. No bands along a path were calculated for this cell of 60 atoms.

S9, an ordered state, has 60 atoms in the cell that was calculated.
Its relaxation, from the learned potential's structure, with the volume in Å³/atom, the pressure in GPa, the largest force in eV/Å and the energy in meV/atom above the last step's:
14.028 +1.26 0.348 +1.58
14.310 -0.02 0.337 +2.56
14.075 +0.31 0.110 -0.09
14.079 -0.23 0.213 +0.14
14.084 -0.08 0.042 -0.30
14.081 +0.03 0.032 -0.32
14.081 -0.06 0.081 +0.08
13.801 +1.59 0.074 +1.26
14.055 +0.24 0.026 0.00
14.055 +0.06 0.094 -0.25
14.337 -1.23 0.093 +0.82
14.075 +0.09 0.035 -0.32
14.075 -0.01 0.093 +0.07
13.796 +1.63 0.088 +1.31
14.055 +0.17 0.026 0.00
Relaxed:
P1; a 5.364, b 10.466, c 15.048, α 92.7, β 91.1, γ 91.8
Na 0.644 0.298 0.152
Na 0.188 0.496 0.619
Na 0.663 0.791 0.640
Na 0.187 0.994 0.117
Li 0.149 0.701 0.232
Li 0.149 0.467 0.137
Li 0.688 0.942 0.992
Li 0.154 0.186 0.726
Li 0.153 0.958 0.631
Li 0.681 0.454 0.496
In 0.524 0.362 0.822
In 0.656 0.694 0.851
In 0.550 0.865 0.326
In 0.654 0.199 0.354
Cu 0.300 0.421 0.972
Cu 0.008 0.231 0.916
Cu 0.315 0.922 0.472
Cu 0.490 0.710 0.457
Cu 0.945 0.751 0.418
Cu 0.800 0.946 0.473
Ag 0.526 0.201 0.965
Ag 0.798 0.428 0.981
Ag 0.052 0.446 0.818
Ag 0.079 0.962 0.322
Sn 0.661 0.530 0.277
Sn 0.166 0.436 0.357
Sn 0.164 0.745 0.011
Sn 0.659 0.683 0.103
Sn 0.668 0.019 0.772
Sn 0.173 0.923 0.851
Sn 0.164 0.244 0.512
Sn 0.660 0.179 0.603
S 0.705 0.542 0.723
S 0.147 0.249 0.059
S 0.720 0.048 0.227
S 0.167 0.745 0.549
O 0.995 0.606 0.327
O 0.518 0.700 0.233
O 0.498 0.534 0.402
O 0.832 0.357 0.300
O 0.795 0.515 0.148
O 0.344 0.430 0.239
O 0.482 0.837 0.061
O 0.028 0.915 0.973
O 0.994 0.772 0.132
O 0.822 0.653 0.973
O 0.293 0.738 0.881
O 0.333 0.581 0.051
O 0.004 0.095 0.821
O 0.523 0.193 0.733
O 0.510 0.010 0.895
O 0.842 0.845 0.792
O 0.801 0.010 0.642
O 0.351 0.920 0.732
O 0.487 0.335 0.561
O 0.020 0.415 0.478
O 0.995 0.269 0.632
O 0.826 0.142 0.473
O 0.293 0.248 0.383
O 0.334 0.081 0.551
Na has 6 S/O at 2.39–3.30 Å; Li has 3 or 4 S/O at 1.88–2.52 Å; In has 2 or 4 S/O at 2.07–2.63 Å; Cu has 1 or 2 S/O at 1.97–2.40 Å; Ag has 1 to 3 S/O at 2.22–2.96 Å; Sn has 6 O at 2.02–2.19 Å; Cu–Ag contacts of 2.55–2.63 Å; Cu–Cu contacts of 2.33–2.44 Å; Ag–Ag contacts of 2.75 Å; In–Ag contacts of 2.71 Å.
By those neighbours, the Na polyhedra share corners and edges with one another and form chains; no two Li share an anion; the In polyhedra share corners with one another and form isolated groups; the Cu polyhedra share corners with one another and form isolated groups; the Ag polyhedra share corners with one another and form isolated groups; the Sn polyhedra share edges with one another and form sheets. All the bonds between cations and anions together form a three-dimensional network.

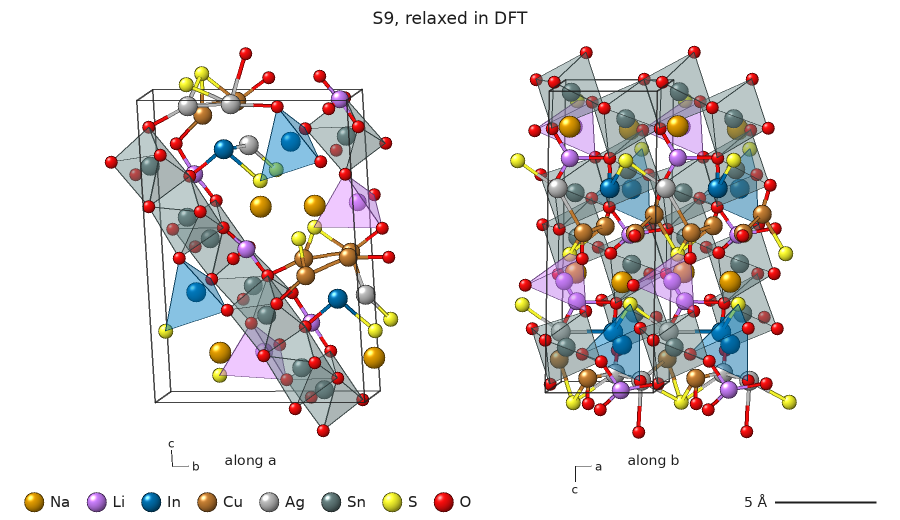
S9, relaxed in DFT, seen along a (left) and along b (right), with its conventional cell outlined. Polyhedra are drawn round Li, In and Sn where four to nine neighbours enclose it, and the bonds of Na are left out.

Volume 14.05 Å³/atom. Energy +4.4 meV/atom above DFT's lowest, where the learned potential had +4.9 above its own lowest of these.
On the final k-mesh, 5×3×2, the largest force is 0.019 eV/Å.
The gap is 0.72 eV, and the smallest direct one 0.74 eV.
The valence top lies at k = (0.000, 0.000, 0.000) in the calculated cell's axes, and is 41% Cu d, 12% In p, 9% Ag d, 8% Ag s and 8% O p. Its inverse masses along x, y and z are 1.22, 0.14 and 0.21 per electron mass.
The conduction bottom lies at k = (0.000, 0.333, 0.500) in the calculated cell's axes, and is 19% O p, 16% O s, 16% In s, 11% Sn s and 11% Cu d. Its inverse masses along x, y and z are 1.44, 1.09 and 1.09 per electron mass.
The relaxation and the bands in r²SCAN+rVV10 took 30154 s on 16 CPU cores (AMD EPYC), not counting earlier runs of it.
In our DFT code, on that code's own k-mesh, r²SCAN without rVV10 gives a gap of 0.86 eV and the hybrid with 15.8% exact exchange 1.66 eV. That share is 1/ε∞, with ε∞ = 6.34 from r²SCAN's linear response for F1-1, since this one's own ε∞ wasn't calculated. Adding the shift gives 1.52 eV.
The density of states per eV and atom, smeared by 0.1 eV, against the energy in eV from the valence top. An orbital's share counts only what lies in the atoms' spheres. Energies with no states are left out. Columns: total, O p, Cu d, Ag d, Sn s, Sn p.
-8.0: 0.34 0.12 0.00 0.00 0.06 0.00
-7.8: 0.14 0.05 0.00 0.00 0.03 0.00
-7.6: 0.03 0.01 0.00 0.00 0.00 0.00
-7.4: 0.19 0.06 0.00 0.01 0.01 0.01
-7.2: 0.15 0.04 0.00 0.01 0.01 0.01
-7.0: 0.19 0.06 0.00 0.01 0.01 0.01
-6.8: 0.16 0.07 0.00 0.00 0.00 0.01
-6.6: 0.37 0.17 0.01 0.01 0.00 0.05
-6.4: 0.45 0.21 0.01 0.01 0.00 0.05
-6.2: 0.41 0.19 0.01 0.02 0.00 0.05
-6.0: 0.49 0.22 0.01 0.03 0.00 0.04
-5.8: 0.47 0.20 0.01 0.04 0.00 0.04
-5.6: 0.46 0.18 0.01 0.06 0.00 0.03
-5.4: 0.56 0.18 0.01 0.12 0.00 0.03
-5.2: 0.73 0.18 0.02 0.24 0.00 0.03
-5.0: 0.77 0.18 0.03 0.27 0.00 0.02
-4.8: 0.78 0.22 0.03 0.25 0.00 0.02
-4.6: 0.89 0.26 0.04 0.29 0.00 0.02
-4.4: 0.93 0.29 0.05 0.28 0.00 0.02
-4.2: 0.95 0.33 0.06 0.24 0.00 0.02
-4.0: 1.00 0.39 0.07 0.20 0.00 0.02
-3.8: 0.91 0.39 0.07 0.14 0.00 0.01
-3.6: 0.87 0.40 0.07 0.09 0.00 0.01
-3.4: 0.85 0.42 0.07 0.07 0.00 0.01
-3.2: 0.90 0.45 0.08 0.06 0.00 0.01
-3.0: 1.04 0.52 0.12 0.06 0.00 0.01
-2.8: 1.08 0.49 0.20 0.05 0.00 0.00
-2.6: 0.99 0.35 0.30 0.05 0.00 0.00
-2.4: 0.71 0.16 0.33 0.06 0.00 0.00
-2.2: 0.54 0.06 0.36 0.03 0.00 0.00
-2.0: 0.54 0.04 0.40 0.03 0.00 0.00
-1.8: 0.67 0.04 0.54 0.03 0.00 0.00
-1.6: 0.61 0.03 0.48 0.03 0.00 0.00
-1.4: 0.44 0.03 0.34 0.02 0.00 0.00
-1.2: 0.38 0.03 0.27 0.01 0.00 0.00
-1.0: 0.33 0.02 0.19 0.01 0.00 0.00
-0.8: 0.35 0.02 0.18 0.01 0.00 0.00
-0.6: 0.18 0.01 0.09 0.00 0.00 0.00
-0.4: 0.12 0.01 0.05 0.00 0.00 0.00
-0.2: 0.15 0.01 0.04 0.01 0.00 0.00
0.0: 0.05 0.00 0.01 0.00 0.00 0.00
0.6: 0.01 0.00 0.00 0.00 0.00 0.00
0.8: 0.02 0.00 0.00 0.00 0.00 0.00
1.0: 0.07 0.01 0.00 0.00 0.00 0.00
1.2: 0.11 0.01 0.01 0.00 0.00 0.00
1.4: 0.08 0.01 0.01 0.00 0.00 0.00
1.6: 0.17 0.02 0.01 0.00 0.00 0.00
1.8: 0.19 0.02 0.01 0.00 0.00 0.00
2.0: 0.13 0.02 0.01 0.00 0.00 0.00
2.2: 0.10 0.01 0.01 0.00 0.00 0.00
2.4: 0.16 0.02 0.01 0.00 0.00 0.00
2.6: 0.21 0.02 0.01 0.00 0.01 0.00
2.8: 0.14 0.02 0.01 0.00 0.00 0.00
3.0: 0.18 0.02 0.01 0.00 0.01 0.00
3.2: 0.15 0.02 0.01 0.00 0.01 0.00
3.4: 0.23 0.04 0.01 0.00 0.02 0.00
3.6: 0.28 0.06 0.01 0.00 0.03 0.00
3.8: 0.25 0.05 0.01 0.00 0.03 0.00
4.0: 0.27 0.05 0.01 0.00 0.04 0.00
4.2: 0.27 0.06 0.01 0.00 0.04 0.00
4.4: 0.27 0.05 0.01 0.00 0.03 0.00
4.6: 0.23 0.04 0.01 0.00 0.03 0.01
4.8: 0.25 0.04 0.00 0.00 0.03 0.01
5.0: 0.29 0.04 0.01 0.00 0.02 0.01
5.2: 0.23 0.03 0.00 0.00 0.01 0.01
5.4: 0.24 0.03 0.00 0.00 0.01 0.01
5.6: 0.27 0.03 0.00 0.00 0.01 0.01
5.8: 0.26 0.03 0.00 0.00 0.01 0.02
6.0: 0.30 0.03 0.01 0.00 0.01 0.02
6.2: 0.33 0.03 0.01 0.00 0.01 0.02
6.4: 0.33 0.03 0.01 0.00 0.01 0.03
6.6: 0.35 0.03 0.01 0.00 0.01 0.03
6.8: 0.32 0.03 0.01 0.00 0.00 0.03
7.0: 0.35 0.03 0.01 0.00 0.00 0.03
7.2: 0.39 0.04 0.01 0.00 0.00 0.04
7.4: 0.38 0.04 0.01 0.00 0.00 0.04
7.6: 0.35 0.04 0.01 0.00 0.00 0.04
7.8: 0.39 0.04 0.01 0.00 0.00 0.04
8.0: 0.37 0.04 0.01 0.00 0.00 0.04
8.2: 0.33 0.04 0.01 0.00 0.00 0.04
8.4: 0.32 0.04 0.01 0.00 0.00 0.04
8.6: 0.31 0.04 0.01 0.00 0.00 0.04
8.8: 0.33 0.04 0.01 0.00 0.00 0.04

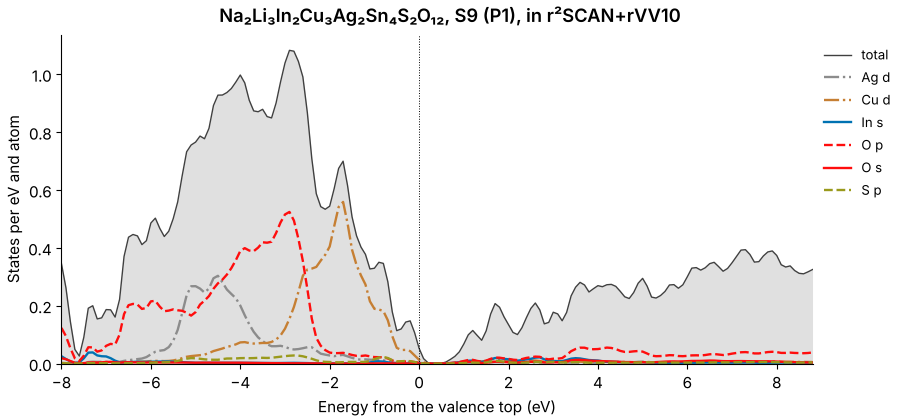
Density of states of S9, smeared by 0.1 eV. The gap on the k-mesh is 0.72 eV. The valence top has most weight on Cu d, and the conduction bottom on O p. No bands along a path were calculated for this cell of 60 atoms.
